# The electronic structure of BaEuZnBr6, state by state (part 2 of 2)

The nominal charges in BaEuZnBr6 are Ba +2, Eu +2, Zn +2 and Br -1. A search with a learned interatomic potential found its low states, of which a few were chosen to stand for the rest. The states were relaxed in DFT (VASP 6.6.1, r²SCAN+rVV10, PAW, a cutoff of 600 eV, no spin-orbit coupling and no U), keeping their symmetry. They were picked by the potential's energies, as the lowest states of the close polymorphs and of some unlike ones, with samples of the orderings, so some low states are left out. The relaxations used a coarser k-mesh than the final energies and bands. Spins started parallel, so other magnetic orders weren't tried here. A structure is given by its space group, its conventional cell in Å and degrees, and one atom of each site, with its Wyckoff position and fractional coordinates. Wave vectors and meshes refer to the primitive cell that was calculated, which isn't always the one printed. An atom's neighbours are those within 1.2 times the distance of its nearest, with each distance scaled by the two atoms' covalent radii, and any within the sum of those radii.

F3-21, an ordering of polymorph F3, has 36 atoms in the cell that was calculated.
Relaxed:
P1; a 7.478, b 7.537, c 20.694, α 94.4, β 95.1, γ 90.7
Ba 0.833 0.113 0.267
Ba 0.744 0.034 0.902
Ba 0.913 0.184 0.584
Ba 0.289 0.074 0.085
Eu 0.411 0.682 0.582
Eu 0.248 0.536 0.906
Eu 0.333 0.613 0.264
Eu 0.790 0.573 0.085
Zn 0.039 0.805 0.709
Zn 0.619 0.414 0.776
Zn 0.873 0.647 0.425
Zn 0.373 0.147 0.425
Br 0.740 0.886 0.670
Br 0.190 0.951 0.347
Br 0.052 0.825 0.176
Br 0.917 0.329 0.812
Br 0.711 0.499 0.503
Br 0.009 0.788 0.994
Br 0.252 0.000 0.665
Br 0.571 0.363 0.177
Br 0.522 0.701 0.814
Br 0.672 0.795 0.348
Br 0.225 0.345 0.501
Br 0.024 0.309 0.993
Br 0.557 0.987 0.503
Br 0.528 0.320 0.996
Br 0.512 0.799 0.994
Br 0.071 0.831 0.502
Br 0.518 0.312 0.347
Br 0.061 0.833 0.826
Br 0.069 0.346 0.175
Br 0.594 0.380 0.659
Br 0.135 0.518 0.669
Br 0.553 0.841 0.175
Br 0.033 0.468 0.347
Br 0.406 0.222 0.821
Ba has 8 Br at 3.23–3.37 Å; Eu has 8 Br at 3.11–3.30 Å; Zn has 4 Br at 2.39–2.43 Å.
By those neighbours, the Ba polyhedra share edges with one another and form isolated groups and chains; the Eu polyhedra share edges with one another and form isolated groups and chains; no two Zn share an anion. All the bonds between cations and anions together form a three-dimensional network.
Volume 32.17 Å³/atom. Energy +3.7 meV/atom above DFT's lowest, where the learned potential had +4.3 above its own lowest of these.
On the final k-mesh, 3×3×1, the largest force is 0.016 eV/Å.
The gap is 0.96 eV, and direct.
The valence top lies at k = (0.000, 0.000, 0.000) in the calculated cell's axes in the up spin, and is 98% Eu f. Its inverse masses along x, y and z are 0.05, 0.07 and 0.01 per electron mass.
The conduction bottom lies at k = (0.000, 0.000, 0.000) in the calculated cell's axes in the up spin, and is 39% Zn s, 30% Br s, 17% Br p, 4% Eu d and 4% Br d. Its inverse masses along x, y and z are 2.16, 2.37 and 2.82 per electron mass.
The net moment's size is 28.00 μB for the 36 atoms, with Eu 6.53 in the atoms' spheres.
The relaxation and the bands in r²SCAN+rVV10 took 9050 s on 60 CPU cores (Intel(R) Xeon(R) Processor).

F3-34, an ordering of polymorph F3, has 36 atoms in the cell that was calculated.
Relaxed:
P1; a 7.491, b 7.512, c 20.794, α 94.7, β 94.7, γ 90.6
Ba 0.834 0.114 0.265
Ba 0.408 0.688 0.583
Ba 0.908 0.189 0.585
Ba 0.292 0.072 0.082
Eu 0.751 0.031 0.906
Eu 0.252 0.531 0.906
Eu 0.333 0.613 0.261
Eu 0.793 0.572 0.084
Zn 0.033 0.813 0.714
Zn 0.627 0.407 0.781
Zn 0.870 0.651 0.421
Zn 0.369 0.151 0.422
Br 0.738 0.899 0.676
Br 0.189 0.951 0.344
Br 0.058 0.825 0.175
Br 0.921 0.313 0.818
Br 0.716 0.494 0.499
Br 0.005 0.785 0.993
Br 0.237 0.016 0.671
Br 0.569 0.362 0.176
Br 0.534 0.699 0.818
Br 0.669 0.794 0.345
Br 0.213 0.340 0.498
Br 0.025 0.296 0.990
Br 0.562 0.997 0.498
Br 0.538 0.316 0.995
Br 0.517 0.804 0.990
Br 0.059 0.843 0.499
Br 0.515 0.314 0.344
Br 0.055 0.834 0.831
Br 0.067 0.346 0.172
Br 0.593 0.375 0.664
Br 0.120 0.520 0.676
Br 0.559 0.838 0.171
Br 0.034 0.471 0.344
Br 0.425 0.205 0.827
Ba has 8 Br at 3.24–3.37 Å; Eu has 8 Br at 3.09–3.34 Å; Zn has 4 Br at 2.40–2.44 Å.
By those neighbours, the Ba polyhedra share edges with one another and form chains and sheets; the Eu polyhedra share edges with one another and form sheets; no two Zn share an anion. All the bonds between cations and anions together form a three-dimensional network.
Volume 32.28 Å³/atom. Energy +6.1 meV/atom above DFT's lowest, where the learned potential had +5.5 above its own lowest of these.
On the final k-mesh, 3×3×1, the largest force is 0.037 eV/Å.
The gap is 0.99 eV, and direct.
The valence top lies at k = (0.000, 0.000, 0.000) in the calculated cell's axes in the up spin, and is 98% Eu f. Its inverse masses along x, y and z are 0.05, 0.05 and 0.00 per electron mass.
The conduction bottom lies at k = (0.000, 0.000, 0.000) in the calculated cell's axes in the up spin, and is 38% Zn s, 30% Br s, 17% Br p, 4% Eu d and 4% Br d. Its inverse masses along x, y and z are 2.24, 2.32 and 2.86 per electron mass.
The net moment's size is 28.00 μB for the 36 atoms, with Eu 6.53 in the atoms' spheres.
The relaxation and the bands in r²SCAN+rVV10 took 8068 s on 60 CPU cores (AMD EPYC).

F3-7, an ordering of polymorph F3, has 36 atoms in the cell that was calculated.
Its relaxation, from the learned potential's structure, with the volume in Å³/atom, the pressure in GPa, the largest force in eV/Å and the energy in meV/atom above the last step's:
31.973 +0.21 0.067 +0.38
32.617 -0.33 0.067 +0.86
32.161 0.00 0.016 0.00
Relaxed:
P1; a 7.487, b 7.496, c 20.769, α 94.7, β 94.7, γ 90.2
Ba 0.887 0.166 0.730
Ba 0.971 0.250 0.097
Ba 0.471 0.750 0.097
Ba 0.430 0.208 0.912
Eu 0.313 0.594 0.420
Eu 0.388 0.667 0.735
Eu 0.812 0.094 0.418
Eu 0.930 0.708 0.912
Zn 0.189 0.970 0.297
Zn 0.595 0.375 0.229
Zn 0.349 0.130 0.573
Zn 0.849 0.630 0.572
Br 0.098 0.264 0.336
Br 0.049 0.810 0.650
Br 0.166 0.935 0.821
Br 0.683 0.080 0.191
Br 0.506 0.284 0.496
Br 0.196 0.975 0.002
Br 0.986 0.766 0.341
Br 0.650 0.439 0.820
Br 0.301 0.462 0.190
Br 0.206 0.331 0.651
Br 0.658 0.788 0.496
Br 0.708 0.971 0.003
Br 0.004 0.436 0.495
Br 0.704 0.482 0.001
Br 0.193 0.486 0.003
Br 0.157 0.941 0.497
Br 0.685 0.484 0.649
Br 0.161 0.940 0.180
Br 0.668 0.918 0.822
Br 0.618 0.400 0.346
Br 0.482 0.878 0.336
Br 0.148 0.456 0.822
Br 0.530 0.967 0.651
Br 0.798 0.577 0.185
Ba has 8 Br at 3.22–3.36 Å; Eu has 8 Br at 3.11–3.28 Å; Zn has 4 Br at 2.40–2.44 Å.
By those neighbours, the Ba polyhedra share edges with one another and form sheets; the Eu polyhedra share edges with one another and form chains and sheets; no two Zn share an anion. All the bonds between cations and anions together form a three-dimensional network.

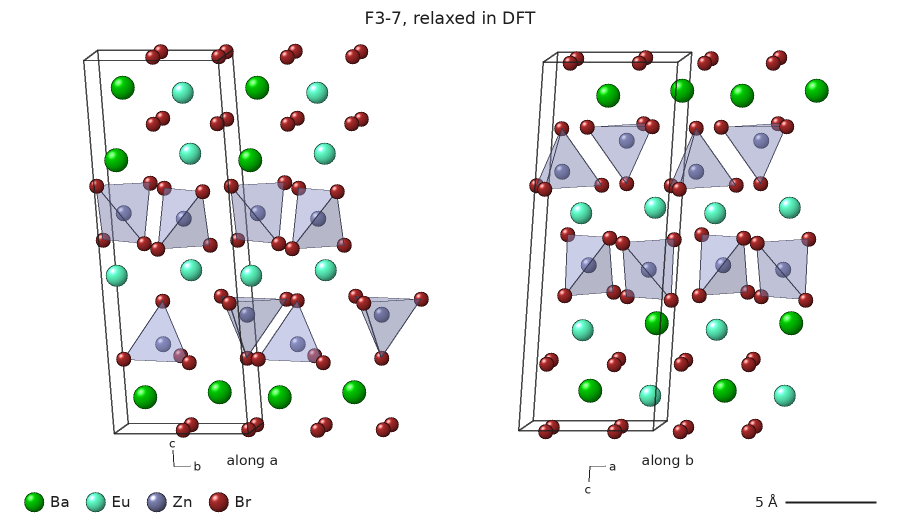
F3-7, relaxed in DFT, seen along a (left) and along b (right), with its conventional cell outlined. Polyhedra are drawn round Zn, and the bonds of Ba and Eu are left out.

Volume 32.16 Å³/atom. Energy +3.5 meV/atom above DFT's lowest, where the learned potential had +3.8 above its own lowest of these.
On the final k-mesh, 3×3×1, the largest force is 0.017 eV/Å.
The gap is 0.97 eV, and direct.
The valence top lies at k = (0.000, 0.000, 0.000) in the calculated cell's axes in the up spin, and is 98% Eu f. Its inverse masses along x, y and z are 0.06, 0.06 and 0.00 per electron mass.
The conduction bottom lies at k = (0.000, 0.000, 0.000) in the calculated cell's axes in the up spin, and is 39% Zn s, 32% Br s, 17% Br p and 4% Eu s. Its inverse masses along x, y and z are 2.47, 2.47 and 2.36 per electron mass.
The net moment's size is 28.00 μB for the 36 atoms, with Eu 6.53 in the atoms' spheres.
The relaxation and the bands in r²SCAN+rVV10 took 5488 s on 60 CPU cores (Intel(R) Xeon(R) Processor).
The density of states per eV and atom, smeared by 0.1 eV, against the energy in eV from the valence top. An orbital's share counts only what lies in the atoms' spheres. Energies with no states are left out. Columns: total, Zn s, Br p, Ba d, Eu d, Eu f, up, down.
-7.6: 0.04 0.01 0.02 0.00 0.00 0.00 0.02 0.02
-7.4: 0.33 0.06 0.12 0.00 0.00 0.00 0.17 0.16
-7.2: 0.52 0.09 0.19 0.00 0.00 0.00 0.26 0.26
-7.0: 0.21 0.04 0.08 0.00 0.00 0.00 0.10 0.11
-6.8: 0.01 0.00 0.00 0.00 0.00 0.00 0.00 0.00
-6.2: 0.11 0.00 0.05 0.00 0.00 0.00 0.07 0.05
-6.0: 0.52 0.00 0.24 0.00 0.00 0.00 0.29 0.23
-5.8: 1.06 0.00 0.49 0.00 0.00 0.00 0.53 0.53
-5.6: 1.12 0.00 0.53 0.00 0.00 0.00 0.57 0.55
-5.4: 1.44 0.00 0.70 0.00 0.00 0.00 0.72 0.72
-5.2: 1.42 0.00 0.71 0.01 0.01 0.00 0.70 0.71
-5.0: 1.42 0.00 0.73 0.00 0.01 0.00 0.71 0.71
-4.8: 1.34 0.00 0.70 0.00 0.01 0.00 0.67 0.68
-4.6: 1.20 0.00 0.65 0.00 0.00 0.00 0.59 0.60
-4.4: 1.43 0.00 0.80 0.00 0.00 0.00 0.72 0.72
-4.2: 1.96 0.00 1.13 0.01 0.01 0.00 0.98 0.98
-4.0: 1.89 0.00 1.12 0.00 0.00 0.00 0.92 0.96
-3.8: 1.66 0.00 1.01 0.00 0.00 0.00 0.82 0.83
-3.6: 1.29 0.00 0.81 0.00 0.00 0.00 0.63 0.66
-3.4: 0.64 0.00 0.41 0.00 0.00 0.00 0.31 0.32
-3.2: 0.36 0.00 0.24 0.00 0.00 0.00 0.18 0.18
-3.0: 0.02 0.00 0.02 0.00 0.00 0.00 0.01 0.01
-0.4: 0.24 0.00 0.00 0.00 0.00 0.23 0.24 0.00
-0.2: 2.39 0.00 0.01 0.00 0.00 2.29 2.39 0.00
0.0: 1.23 0.00 0.00 0.00 0.00 1.17 1.23 0.00
0.2: 0.03 0.00 0.00 0.00 0.00 0.03 0.03 0.00
1.0: 0.02 0.00 0.00 0.00 0.00 0.00 0.01 0.01
1.2: 0.03 0.01 0.00 0.00 0.00 0.00 0.02 0.01
1.4: 0.21 0.05 0.03 0.00 0.01 0.00 0.15 0.07
1.6: 0.33 0.07 0.04 0.01 0.02 0.00 0.17 0.16
1.8: 0.44 0.06 0.05 0.02 0.03 0.00 0.27 0.17
2.0: 0.64 0.05 0.05 0.03 0.06 0.00 0.43 0.21
2.2: 0.72 0.03 0.04 0.05 0.08 0.00 0.46 0.26
2.4: 0.77 0.01 0.04 0.08 0.07 0.00 0.39 0.38
2.6: 0.86 0.01 0.04 0.08 0.10 0.00 0.49 0.37
2.8: 0.95 0.01 0.04 0.09 0.12 0.00 0.57 0.38
3.0: 0.98 0.01 0.03 0.09 0.13 0.00 0.56 0.41
3.2: 1.01 0.01 0.03 0.09 0.13 0.00 0.47 0.54
3.4: 1.05 0.01 0.04 0.09 0.14 0.00 0.44 0.61
3.6: 0.99 0.01 0.05 0.09 0.12 0.00 0.49 0.50
3.8: 1.01 0.01 0.07 0.10 0.11 0.00 0.52 0.49
4.0: 1.02 0.01 0.08 0.12 0.09 0.00 0.49 0.52

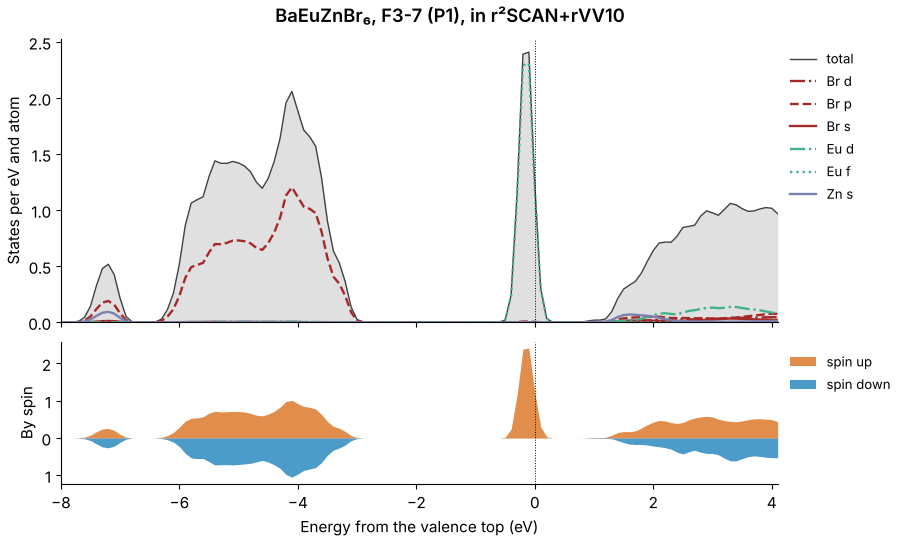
Density of states of F3-7, smeared by 0.1 eV. The gap on the k-mesh is 0.97 eV. The valence top has most weight on Eu f, and the conduction bottom on Zn s. No bands along a path were calculated for this cell of 36 atoms.

S2, one ordering of polymorph F1, has 36 atoms in the cell that was calculated.
Its relaxation, from the learned potential's structure, with the volume in Å³/atom, the pressure in GPa, the largest force in eV/Å and the energy in meV/atom above the last step's:
32.235 +0.17 0.077 +0.45
32.884 -0.33 0.079 +0.98
32.393 -0.01 0.013 0.00
Relaxed:
P-1; a 10.535, b 10.633, c 11.915, α 77.0, β 64.4, γ 89.9
Ba 2i 0.968 0.920 0.314
Ba 2i 0.468 0.920 0.316
Eu 2i 0.544 0.580 0.674
Eu 2i 0.047 0.579 0.673
Zn 2i 0.069 0.271 0.937
Zn 2i 0.429 0.242 0.064
Br 2i 0.458 0.697 0.167
Br 2i 0.044 0.781 0.832
Br 2i 0.120 0.862 0.502
Br 2i 0.382 0.626 0.505
Br 2i 0.713 0.599 0.846
Br 2i 0.809 0.911 0.129
Br 2i 0.367 0.126 0.500
Br 2i 0.134 0.392 0.493
Br 2i 0.598 0.227 0.154
Br 2i 0.902 0.301 0.845
Br 2i 0.310 0.025 0.132
Br 2i 0.210 0.477 0.847
Ba has 8 Br at 3.22–3.45 Å; Eu has 8 Br at 3.07–3.27 Å; Zn has 4 Br at 2.39–2.43 Å.
By those neighbours, the Ba polyhedra share edges with one another and form chains; the Eu polyhedra share edges with one another and form chains; no two Zn share an anion. All the bonds between cations and anions together form a three-dimensional network.

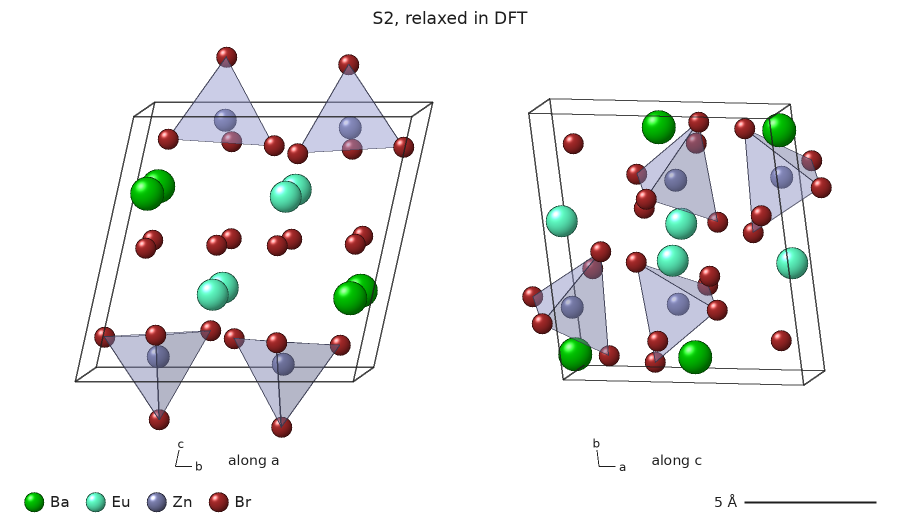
S2, relaxed in DFT, seen along a (left) and along c (right), with its conventional cell outlined. Polyhedra are drawn round Zn, and the bonds of Ba and Eu are left out.

Volume 32.39 Å³/atom. Energy 0.0 meV/atom above DFT's lowest, where the learned potential had +0.1 above its own lowest of these.
On the final k-mesh, 3×3×3, the largest force is 0.010 eV/Å.
The gap is 1.00 eV, and direct to within 0.005 eV.
The valence top lies at k = (0.000, 0.000, 0.333) in the calculated cell's axes in the up spin, and is 98% Eu f. Its inverse masses along x, y and z are 0.03, 0.02 and 0.02 per electron mass.
The conduction bottom lies at k = (0.000, 0.000, 0.000) in the calculated cell's axes in the up spin, and is 40% Zn s, 28% Br s, 17% Br p and 4% Br d. Its inverse masses along x, y and z are 1.88, 2.38 and 2.58 per electron mass.
The net moment's size is 28.00 μB for the 36 atoms, with Eu 6.54 in the atoms' spheres.
The relaxation and the bands in r²SCAN+rVV10 took 138.57 CPU core-hours.
The density of states per eV and atom, smeared by 0.1 eV, against the energy in eV from the valence top. An orbital's share counts only what lies in the atoms' spheres. Energies with no states are left out. Columns: total, Zn s, Br p, Ba d, Eu d, Eu f, up, down.
-7.6: 0.01 0.00 0.00 0.00 0.00 0.00 0.00 0.00
-7.4: 0.28 0.05 0.10 0.00 0.00 0.00 0.15 0.13
-7.2: 0.69 0.13 0.25 0.00 0.00 0.00 0.34 0.35
-7.0: 0.14 0.03 0.05 0.00 0.00 0.00 0.06 0.07
-6.2: 0.06 0.00 0.03 0.00 0.00 0.00 0.04 0.02
-6.0: 0.51 0.00 0.23 0.00 0.00 0.00 0.28 0.23
-5.8: 1.06 0.00 0.49 0.00 0.00 0.00 0.54 0.52
-5.6: 1.24 0.00 0.59 0.00 0.00 0.00 0.63 0.61
-5.4: 1.35 0.00 0.66 0.00 0.00 0.00 0.67 0.68
-5.2: 1.43 0.00 0.71 0.00 0.01 0.00 0.72 0.71
-5.0: 1.49 0.00 0.76 0.00 0.01 0.00 0.73 0.76
-4.8: 1.33 0.00 0.70 0.00 0.01 0.00 0.66 0.67
-4.6: 1.43 0.00 0.78 0.00 0.00 0.00 0.72 0.72
-4.4: 1.49 0.00 0.84 0.00 0.00 0.00 0.74 0.75
-4.2: 1.56 0.00 0.90 0.00 0.00 0.00 0.77 0.78
-4.0: 1.62 0.00 0.96 0.00 0.00 0.00 0.81 0.81
-3.8: 2.01 0.00 1.23 0.00 0.01 0.00 1.01 1.01
-3.6: 1.60 0.00 1.00 0.00 0.00 0.00 0.78 0.82
-3.4: 0.64 0.00 0.41 0.00 0.00 0.00 0.31 0.33
-3.2: 0.06 0.00 0.04 0.00 0.00 0.00 0.02 0.03
-0.4: 0.01 0.00 0.00 0.00 0.00 0.01 0.01 0.00
-0.2: 1.20 0.00 0.00 0.00 0.00 1.15 1.20 0.00
0.0: 2.54 0.00 0.01 0.00 0.00 2.43 2.54 0.00
0.2: 0.12 0.00 0.00 0.00 0.00 0.12 0.12 0.00
1.0: 0.01 0.00 0.00 0.00 0.00 0.00 0.00 0.00
1.2: 0.04 0.01 0.00 0.00 0.00 0.00 0.03 0.01
1.4: 0.14 0.03 0.01 0.00 0.01 0.00 0.08 0.06
1.6: 0.24 0.04 0.02 0.01 0.01 0.00 0.15 0.08
1.8: 0.46 0.08 0.05 0.02 0.03 0.00 0.25 0.21
2.0: 0.58 0.05 0.05 0.03 0.05 0.00 0.37 0.21
2.2: 0.89 0.03 0.06 0.07 0.10 0.00 0.61 0.28
2.4: 0.92 0.02 0.05 0.09 0.09 0.00 0.52 0.40
2.6: 0.86 0.01 0.04 0.10 0.08 0.00 0.45 0.42
2.8: 0.83 0.01 0.03 0.09 0.09 0.00 0.44 0.40
3.0: 0.97 0.01 0.03 0.08 0.14 0.00 0.52 0.44
3.2: 1.04 0.01 0.04 0.09 0.13 0.00 0.48 0.56
3.4: 1.06 0.01 0.05 0.11 0.12 0.00 0.50 0.56
3.6: 1.02 0.01 0.06 0.11 0.11 0.00 0.54 0.48
3.8: 0.97 0.01 0.07 0.10 0.10 0.00 0.52 0.46
4.0: 1.00 0.01 0.08 0.10 0.10 0.00 0.48 0.52
4.2: 0.97 0.01 0.08 0.09 0.10 0.00 0.49 0.48

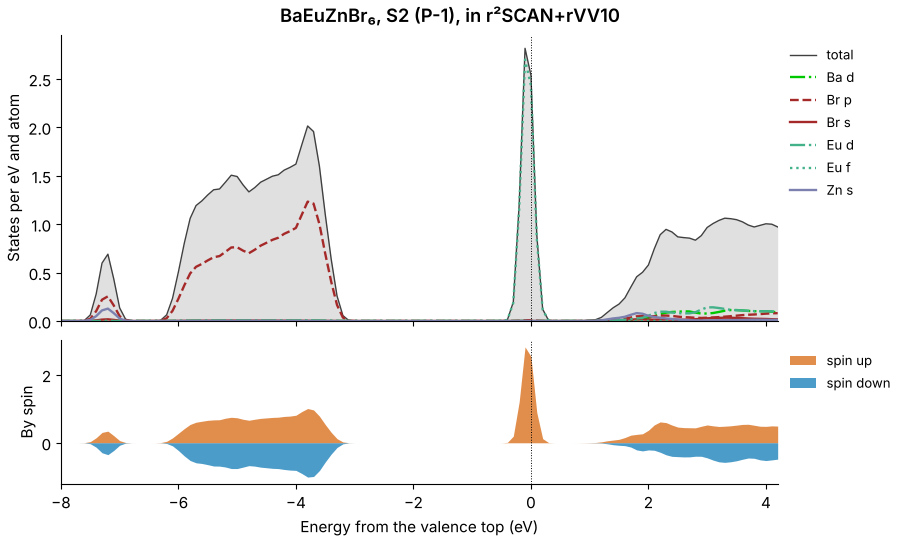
Density of states of S2, smeared by 0.1 eV. The gap on the k-mesh is 1.00 eV. The valence top has most weight on Eu f, and the conduction bottom on Zn s. No bands along a path were calculated for this cell of 36 atoms.

S267, an ordered state, has 18 atoms in the cell that was calculated.
Its relaxation, from the learned potential's structure, with the volume in Å³/atom, the pressure in GPa, the largest force in eV/Å and the energy in meV/atom above the last step's:
32.727 +0.13 0.094 +0.71
33.386 -0.33 0.091 +1.46
32.813 -0.03 0.019 +0.02
32.794 +0.01 0.015 0.00
Relaxed:
P1; a 7.550, b 7.598, c 10.807, α 79.0, β 76.0, γ 89.1
Ba 0.026 0.793 0.327
Ba 0.524 0.306 0.326
Eu 0.985 0.233 0.703
Eu 0.486 0.664 0.701
Zn 0.209 0.263 0.074
Zn 0.832 0.736 0.927
Br 0.279 0.315 0.838
Br 0.755 0.676 0.160
Br 0.754 0.441 0.524
Br 0.252 0.553 0.523
Br 0.900 0.155 0.140
Br 0.140 0.852 0.836
Br 0.642 0.936 0.472
Br 0.143 0.084 0.474
Br 0.657 0.959 0.819
Br 0.402 0.034 0.147
Br 0.735 0.464 0.872
Br 0.279 0.537 0.136
Ba has 8 Br at 3.18–3.43 Å; Eu has 7 Br at 2.90–3.30 Å; Zn has 4 Br at 2.38–2.44 Å.
By those neighbours, the Ba polyhedra share edges with one another and form sheets; the Eu polyhedra share corners and edges with one another and form sheets; no two Zn share an anion. All the bonds between cations and anions together form a three-dimensional network.

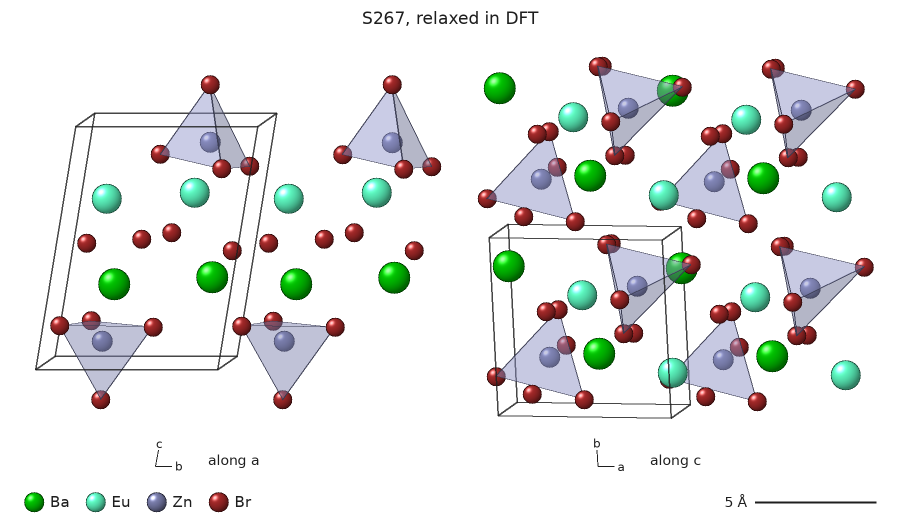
S267, relaxed in DFT, seen along a (left) and along c (right), with its conventional cell outlined. Polyhedra are drawn round Zn, and the bonds of Ba and Eu are left out.

Volume 32.79 Å³/atom. Energy +0.6 meV/atom above DFT's lowest, where the learned potential had +4.4 above its own lowest of these.
On the final k-mesh, 3×3×3, the largest force is 0.009 eV/Å.
The gap is 0.94 eV, and the smallest direct one 0.95 eV.
The valence top lies at Y in the up spin, and is 99% Eu f. Its inverse masses along x, y and z are 0.01, 0.02 and 0.00 per electron mass.
The conduction bottom lies at Γ in the up spin, and is 41% Zn s, 26% Br s, 18% Br p, 5% Eu d and 4% Br d. Its inverse masses along x, y and z are 2.21, 2.09 and 2.27 per electron mass.
The net moment's size is 14.00 μB for the 18 atoms, with Eu 6.53 in the atoms' spheres.
The relaxation and the bands in r²SCAN+rVV10 took 37.84 CPU core-hours.
The bands nearest the valence top, in eV from it, for the up spin:
Γ: -0.05 -0.04 -0.04 -0.04 -0.03 -0.03 -0.01 -0.01 0.94 1.62 1.94 2.19 2.20 2.22 2.44 2.62
X: -0.05 -0.05 -0.04 -0.04 -0.03 -0.03 -0.01 0.00 1.37 1.85 2.09 2.22 2.31 2.38 2.52 2.59
Y: -0.05 -0.05 -0.04 -0.04 -0.03 -0.02 -0.01 0.00 1.39 1.77 1.99 2.12 2.34 2.42 2.61 2.68
Z: -0.05 -0.04 -0.04 -0.04 -0.03 -0.03 -0.01 -0.01 1.28 1.76 2.04 2.12 2.17 2.25 2.50 2.56
R_2: -0.05 -0.04 -0.04 -0.03 -0.03 -0.02 -0.01 -0.01 1.68 1.87 1.96 2.12 2.25 2.38 2.54 2.58
T_2: -0.05 -0.05 -0.04 -0.04 -0.03 -0.03 -0.01 0.00 1.59 1.80 2.02 2.16 2.19 2.40 2.60 2.73
U_2: -0.05 -0.05 -0.04 -0.04 -0.03 -0.02 -0.01 0.00 1.52 1.78 1.95 2.04 2.37 2.42 2.54 2.64
V_2: -0.05 -0.05 -0.04 -0.03 -0.03 -0.03 -0.02 -0.01 1.72 1.95 1.98 2.17 2.24 2.34 2.49 2.68
0.1 of the way from Γ to X: -0.05 -0.04 -0.04 -0.04 -0.03 -0.03 -0.01 -0.01 0.96 1.62 1.95 2.18 2.20 2.24 2.44 2.62
0.2 of the way from Γ to X: -0.05 -0.04 -0.04 -0.04 -0.03 -0.03 -0.01 -0.01 1.00 1.64 1.97 2.17 2.19 2.26 2.44 2.62
0.3 of the way from Γ to X: -0.05 -0.04 -0.04 -0.04 -0.03 -0.03 -0.01 -0.01 1.06 1.66 1.99 2.15 2.19 2.28 2.45 2.63
0.4 of the way from Γ to X: -0.05 -0.04 -0.04 -0.03 -0.03 -0.03 -0.01 -0.01 1.13 1.69 2.03 2.15 2.19 2.31 2.45 2.62
0.5 of the way from Γ to X: -0.05 -0.04 -0.04 -0.04 -0.03 -0.03 -0.01 0.00 1.20 1.73 2.06 2.16 2.19 2.34 2.45 2.61
0.6 of the way from Γ to X: -0.05 -0.04 -0.04 -0.04 -0.03 -0.03 -0.01 0.00 1.26 1.77 2.08 2.19 2.20 2.35 2.45 2.60
0.7 of the way from Γ to X: -0.05 -0.04 -0.04 -0.04 -0.03 -0.03 -0.01 0.00 1.31 1.80 2.09 2.20 2.24 2.36 2.47 2.61
0.8 of the way from Γ to X: -0.05 -0.04 -0.04 -0.04 -0.03 -0.03 -0.01 0.00 1.34 1.83 2.09 2.21 2.29 2.37 2.49 2.60
0.9 of the way from Γ to X: -0.05 -0.04 -0.04 -0.04 -0.03 -0.03 -0.01 0.00 1.36 1.85 2.09 2.22 2.31 2.37 2.51 2.60
0.1 of the way from Y to Γ: -0.05 -0.05 -0.04 -0.04 -0.03 -0.02 -0.01 0.00 1.38 1.77 1.99 2.12 2.34 2.41 2.59 2.67
0.2 of the way from Y to Γ: -0.05 -0.05 -0.04 -0.04 -0.03 -0.03 -0.01 0.00 1.36 1.76 1.99 2.13 2.32 2.38 2.56 2.66
0.3 of the way from Y to Γ: -0.05 -0.05 -0.04 -0.04 -0.03 -0.03 -0.01 0.00 1.33 1.75 2.00 2.14 2.30 2.33 2.52 2.65
0.4 of the way from Y to Γ: -0.05 -0.05 -0.04 -0.04 -0.03 -0.03 -0.01 0.00 1.28 1.73 2.01 2.13 2.26 2.29 2.48 2.64
0.5 of the way from Y to Γ: -0.05 -0.05 -0.04 -0.04 -0.03 -0.03 -0.01 0.00 1.21 1.71 2.02 2.10 2.24 2.27 2.45 2.64
0.6 of the way from Y to Γ: -0.05 -0.05 -0.04 -0.04 -0.03 -0.03 -0.01 0.00 1.14 1.69 2.02 2.09 2.23 2.25 2.43 2.64
0.7 of the way from Y to Γ: -0.05 -0.04 -0.04 -0.03 -0.03 -0.03 -0.01 -0.01 1.06 1.66 1.99 2.12 2.22 2.24 2.43 2.63
0.8 of the way from Y to Γ: -0.05 -0.04 -0.04 -0.04 -0.03 -0.03 -0.01 -0.01 1.00 1.64 1.96 2.15 2.21 2.23 2.43 2.62
0.9 of the way from Y to Γ: -0.05 -0.04 -0.04 -0.04 -0.03 -0.03 -0.01 -0.01 0.96 1.63 1.95 2.18 2.20 2.23 2.44 2.62
0.1 of the way from Γ to Z: -0.05 -0.04 -0.04 -0.04 -0.03 -0.03 -0.01 -0.01 0.95 1.62 1.94 2.19 2.20 2.23 2.44 2.62
0.2 of the way from Γ to Z: -0.05 -0.04 -0.04 -0.04 -0.03 -0.03 -0.01 -0.01 0.97 1.63 1.95 2.18 2.19 2.24 2.42 2.63
0.3 of the way from Γ to Z: -0.05 -0.04 -0.04 -0.04 -0.03 -0.03 -0.01 -0.01 1.01 1.64 1.95 2.16 2.19 2.25 2.41 2.64
0.4 of the way from Γ to Z: -0.05 -0.04 -0.04 -0.04 -0.03 -0.03 -0.01 -0.01 1.06 1.66 1.95 2.15 2.19 2.26 2.41 2.65
0.5 of the way from Γ to Z: -0.05 -0.04 -0.04 -0.04 -0.03 -0.03 -0.01 -0.01 1.11 1.68 1.96 2.14 2.19 2.26 2.41 2.65
0.6 of the way from Γ to Z: -0.05 -0.04 -0.04 -0.04 -0.03 -0.03 -0.01 -0.01 1.16 1.70 1.98 2.13 2.19 2.26 2.42 2.64
0.7 of the way from Γ to Z: -0.05 -0.04 -0.04 -0.04 -0.03 -0.03 -0.01 -0.01 1.21 1.72 2.00 2.12 2.19 2.25 2.44 2.63
0.8 of the way from Γ to Z: -0.05 -0.04 -0.04 -0.04 -0.03 -0.03 -0.01 -0.01 1.25 1.74 2.02 2.12 2.18 2.25 2.46 2.61
0.9 of the way from Γ to Z: -0.05 -0.04 -0.04 -0.04 -0.03 -0.03 -0.01 -0.01 1.27 1.75 2.03 2.12 2.18 2.25 2.49 2.58
0.1 of the way from R_2 to Γ: -0.05 -0.05 -0.04 -0.03 -0.03 -0.02 -0.01 -0.01 1.67 1.86 1.97 2.13 2.26 2.38 2.53 2.59
0.2 of the way from R_2 to Γ: -0.05 -0.05 -0.04 -0.03 -0.03 -0.02 -0.01 -0.01 1.63 1.84 1.97 2.15 2.27 2.39 2.50 2.60
0.3 of the way from R_2 to Γ: -0.05 -0.05 -0.04 -0.04 -0.03 -0.02 -0.01 -0.01 1.57 1.82 1.97 2.17 2.27 2.40 2.47 2.61
0.4 of the way from R_2 to Γ: -0.05 -0.05 -0.04 -0.04 -0.03 -0.02 -0.01 0.00 1.50 1.80 1.97 2.17 2.26 2.40 2.44 2.64
0.5 of the way from R_2 to Γ: -0.05 -0.05 -0.04 -0.04 -0.03 -0.03 -0.01 0.00 1.41 1.77 1.99 2.13 2.25 2.36 2.42 2.68
0.6 of the way from R_2 to Γ: -0.05 -0.05 -0.04 -0.04 -0.03 -0.03 -0.01 0.00 1.31 1.72 2.00 2.09 2.24 2.33 2.40 2.70
0.7 of the way from R_2 to Γ: -0.05 -0.05 -0.04 -0.04 -0.03 -0.03 -0.01 0.00 1.18 1.68 1.98 2.10 2.23 2.30 2.40 2.68
0.8 of the way from R_2 to Γ: -0.05 -0.04 -0.04 -0.04 -0.03 -0.03 -0.01 -0.01 1.06 1.65 1.96 2.14 2.21 2.27 2.42 2.65
0.9 of the way from R_2 to Γ: -0.05 -0.04 -0.04 -0.04 -0.03 -0.03 -0.01 -0.01 0.97 1.63 1.95 2.18 2.20 2.24 2.43 2.62
0.1 of the way from Γ to T_2: -0.05 -0.04 -0.04 -0.04 -0.03 -0.03 -0.01 -0.01 0.96 1.63 1.95 2.17 2.20 2.23 2.44 2.62
0.2 of the way from Γ to T_2: -0.05 -0.04 -0.04 -0.04 -0.03 -0.03 -0.01 -0.01 1.01 1.65 1.96 2.14 2.21 2.25 2.43 2.64
0.3 of the way from Γ to T_2: -0.05 -0.04 -0.04 -0.03 -0.03 -0.03 -0.01 0.00 1.10 1.68 1.97 2.11 2.22 2.25 2.43 2.66
0.4 of the way from Γ to T_2: -0.05 -0.05 -0.04 -0.03 -0.03 -0.03 -0.01 0.00 1.20 1.71 1.98 2.10 2.22 2.26 2.44 2.67
0.5 of the way from Γ to T_2: -0.05 -0.05 -0.04 -0.03 -0.03 -0.03 -0.01 0.00 1.30 1.73 1.98 2.13 2.22 2.27 2.46 2.67
0.6 of the way from Γ to T_2: -0.05 -0.05 -0.04 -0.04 -0.03 -0.03 -0.01 0.00 1.40 1.75 1.99 2.15 2.23 2.28 2.50 2.67
0.7 of the way from Γ to T_2: -0.05 -0.05 -0.04 -0.04 -0.03 -0.03 -0.01 0.00 1.48 1.76 2.00 2.15 2.23 2.31 2.54 2.69
0.8 of the way from Γ to T_2: -0.05 -0.05 -0.04 -0.04 -0.03 -0.03 -0.01 0.00 1.54 1.78 2.02 2.15 2.22 2.35 2.58 2.70
0.9 of the way from Γ to T_2: -0.05 -0.05 -0.04 -0.04 -0.03 -0.03 -0.01 0.00 1.58 1.80 2.02 2.15 2.20 2.38 2.60 2.72
0.1 of the way from U_2 to Γ: -0.05 -0.05 -0.04 -0.04 -0.03 -0.02 -0.01 0.00 1.51 1.78 1.95 2.04 2.35 2.43 2.54 2.61
0.2 of the way from U_2 to Γ: -0.05 -0.04 -0.04 -0.04 -0.03 -0.02 -0.01 0.00 1.47 1.79 1.97 2.05 2.31 2.43 2.53 2.57
0.3 of the way from U_2 to Γ: -0.05 -0.04 -0.04 -0.04 -0.03 -0.02 -0.01 0.00 1.41 1.79 1.99 2.07 2.25 2.41 2.50 2.57
0.4 of the way from U_2 to Γ: -0.05 -0.04 -0.04 -0.04 -0.03 -0.02 -0.01 0.00 1.34 1.78 2.02 2.08 2.18 2.37 2.49 2.58
0.5 of the way from U_2 to Γ: -0.05 -0.04 -0.04 -0.04 -0.03 -0.02 -0.01 -0.01 1.26 1.76 2.04 2.09 2.13 2.34 2.48 2.60
0.6 of the way from U_2 to Γ: -0.05 -0.04 -0.04 -0.04 -0.03 -0.02 -0.01 -0.01 1.18 1.72 2.02 2.12 2.13 2.30 2.47 2.61
0.7 of the way from U_2 to Γ: -0.05 -0.04 -0.04 -0.04 -0.03 -0.03 -0.01 -0.01 1.09 1.68 1.99 2.15 2.15 2.27 2.46 2.62
0.8 of the way from U_2 to Γ: -0.05 -0.04 -0.04 -0.04 -0.03 -0.03 -0.01 -0.01 1.01 1.65 1.96 2.17 2.18 2.25 2.45 2.62
0.9 of the way from U_2 to Γ: -0.05 -0.04 -0.04 -0.04 -0.03 -0.03 -0.01 -0.01 0.96 1.63 1.95 2.18 2.20 2.23 2.44 2.62
0.1 of the way from Γ to V_2: -0.05 -0.04 -0.04 -0.04 -0.03 -0.03 -0.01 -0.01 0.97 1.63 1.96 2.17 2.20 2.23 2.45 2.62
0.2 of the way from Γ to V_2: -0.05 -0.04 -0.04 -0.03 -0.03 -0.03 -0.01 -0.01 1.04 1.67 2.01 2.12 2.19 2.24 2.47 2.63
0.3 of the way from Γ to V_2: -0.05 -0.04 -0.04 -0.03 -0.03 -0.03 -0.01 0.00 1.14 1.73 2.04 2.11 2.17 2.24 2.49 2.63
0.4 of the way from Γ to V_2: -0.05 -0.04 -0.04 -0.04 -0.03 -0.03 -0.01 0.00 1.26 1.80 2.01 2.13 2.21 2.25 2.53 2.62
0.5 of the way from Γ to V_2: -0.05 -0.05 -0.04 -0.04 -0.03 -0.03 -0.01 0.00 1.38 1.86 1.98 2.10 2.22 2.33 2.57 2.59
0.6 of the way from Γ to V_2: -0.05 -0.05 -0.04 -0.04 -0.03 -0.02 -0.01 0.00 1.50 1.89 1.98 2.09 2.22 2.39 2.53 2.61
0.7 of the way from Γ to V_2: -0.05 -0.05 -0.04 -0.03 -0.03 -0.02 -0.01 -0.01 1.60 1.89 2.00 2.10 2.22 2.40 2.50 2.64
0.8 of the way from Γ to V_2: -0.05 -0.05 -0.04 -0.03 -0.03 -0.02 -0.01 -0.01 1.68 1.90 2.01 2.12 2.23 2.38 2.49 2.66
0.9 of the way from Γ to V_2: -0.05 -0.05 -0.04 -0.03 -0.03 -0.03 -0.01 -0.01 1.71 1.92 2.00 2.15 2.24 2.35 2.49 2.67
The bands nearest the valence top, in eV from it, for the down spin:
Γ: -3.86 -3.81 -3.80 -3.64 -3.58 -3.50 -3.42 -3.36 1.05 1.70 2.21 2.40 2.49 2.80 2.88 3.02
X: -3.91 -3.90 -3.83 -3.78 -3.73 -3.72 -3.50 -3.38 1.48 1.94 2.26 2.58 2.70 2.79 2.83 2.91
Y: -3.95 -3.94 -3.83 -3.77 -3.72 -3.67 -3.54 -3.44 1.54 1.84 2.25 2.39 2.64 2.83 2.94 3.01
Z: -3.89 -3.83 -3.77 -3.67 -3.62 -3.52 -3.48 -3.39 1.40 1.80 2.28 2.35 2.49 2.81 2.84 2.99
R_2: -4.06 -3.99 -3.89 -3.86 -3.83 -3.61 -3.57 -3.54 1.83 2.02 2.20 2.51 2.52 2.61 2.87 2.89
T_2: -3.96 -3.94 -3.85 -3.79 -3.71 -3.62 -3.57 -3.51 1.78 1.85 2.27 2.39 2.70 2.77 2.85 2.98
U_2: -3.96 -3.91 -3.84 -3.81 -3.69 -3.67 -3.55 -3.42 1.63 1.90 2.17 2.38 2.59 2.70 2.91 2.96
V_2: -4.01 -3.96 -3.90 -3.83 -3.76 -3.73 -3.62 -3.46 1.84 2.11 2.27 2.39 2.52 2.66 2.72 2.95
0.1 of the way from Γ to X: -3.86 -3.82 -3.80 -3.65 -3.58 -3.51 -3.42 -3.36 1.06 1.70 2.21 2.40 2.49 2.80 2.88 3.03
0.2 of the way from Γ to X: -3.87 -3.83 -3.80 -3.66 -3.59 -3.54 -3.43 -3.36 1.10 1.71 2.21 2.42 2.49 2.82 2.89 3.04
0.3 of the way from Γ to X: -3.89 -3.83 -3.81 -3.69 -3.60 -3.58 -3.44 -3.37 1.16 1.74 2.21 2.44 2.49 2.83 2.90 3.03
0.4 of the way from Γ to X: -3.91 -3.84 -3.82 -3.72 -3.65 -3.60 -3.44 -3.37 1.23 1.77 2.21 2.46 2.50 2.83 2.93 3.00
0.5 of the way from Γ to X: -3.90 -3.86 -3.83 -3.76 -3.69 -3.62 -3.46 -3.37 1.30 1.80 2.21 2.49 2.52 2.81 2.95 2.96
0.6 of the way from Γ to X: -3.91 -3.88 -3.83 -3.78 -3.72 -3.64 -3.47 -3.38 1.37 1.85 2.22 2.52 2.56 2.80 2.92 2.98
0.7 of the way from Γ to X: -3.91 -3.89 -3.83 -3.78 -3.75 -3.66 -3.48 -3.38 1.42 1.88 2.23 2.54 2.60 2.79 2.89 2.98
0.8 of the way from Γ to X: -3.91 -3.90 -3.83 -3.78 -3.76 -3.68 -3.49 -3.38 1.45 1.92 2.24 2.56 2.65 2.78 2.86 2.96
0.9 of the way from Γ to X: -3.91 -3.90 -3.83 -3.78 -3.75 -3.70 -3.49 -3.38 1.47 1.93 2.25 2.58 2.68 2.78 2.84 2.93
0.1 of the way from Y to Γ: -3.95 -3.93 -3.82 -3.77 -3.72 -3.67 -3.53 -3.44 1.53 1.84 2.25 2.39 2.64 2.83 2.93 3.00
0.2 of the way from Y to Γ: -3.95 -3.92 -3.82 -3.77 -3.71 -3.66 -3.53 -3.43 1.50 1.84 2.24 2.40 2.62 2.82 2.90 3.00
0.3 of the way from Y to Γ: -3.94 -3.91 -3.83 -3.76 -3.70 -3.65 -3.52 -3.42 1.46 1.82 2.23 2.40 2.59 2.82 2.88 2.99
0.4 of the way from Y to Γ: -3.93 -3.88 -3.84 -3.74 -3.68 -3.64 -3.51 -3.40 1.40 1.81 2.21 2.40 2.54 2.84 2.86 2.97
0.5 of the way from Y to Γ: -3.91 -3.86 -3.83 -3.72 -3.66 -3.62 -3.50 -3.39 1.33 1.79 2.21 2.40 2.50 2.84 2.88 2.96
0.6 of the way from Y to Γ: -3.90 -3.86 -3.81 -3.70 -3.63 -3.59 -3.48 -3.38 1.25 1.76 2.21 2.40 2.48 2.83 2.91 2.94
0.7 of the way from Y to Γ: -3.89 -3.85 -3.80 -3.67 -3.61 -3.56 -3.47 -3.37 1.17 1.74 2.21 2.39 2.48 2.82 2.92 2.96
0.8 of the way from Y to Γ: -3.88 -3.83 -3.79 -3.65 -3.59 -3.52 -3.45 -3.36 1.11 1.72 2.21 2.39 2.48 2.81 2.90 2.98
0.9 of the way from Y to Γ: -3.86 -3.82 -3.80 -3.65 -3.58 -3.50 -3.43 -3.36 1.06 1.70 2.21 2.40 2.49 2.80 2.88 3.01
0.1 of the way from Γ to Z: -3.86 -3.82 -3.79 -3.64 -3.58 -3.50 -3.42 -3.36 1.06 1.70 2.21 2.40 2.49 2.79 2.88 3.02
0.2 of the way from Γ to Z: -3.86 -3.82 -3.78 -3.64 -3.58 -3.51 -3.42 -3.37 1.08 1.71 2.21 2.40 2.49 2.79 2.88 3.02
0.3 of the way from Γ to Z: -3.87 -3.82 -3.77 -3.64 -3.59 -3.52 -3.42 -3.38 1.12 1.72 2.21 2.39 2.49 2.79 2.88 3.02
0.4 of the way from Γ to Z: -3.87 -3.83 -3.76 -3.64 -3.61 -3.53 -3.43 -3.38 1.17 1.73 2.21 2.38 2.50 2.78 2.89 3.02
0.5 of the way from Γ to Z: -3.87 -3.83 -3.76 -3.65 -3.61 -3.54 -3.43 -3.39 1.22 1.75 2.22 2.37 2.50 2.77 2.90 3.03
0.6 of the way from Γ to Z: -3.87 -3.84 -3.77 -3.67 -3.61 -3.54 -3.44 -3.39 1.27 1.76 2.23 2.36 2.51 2.77 2.91 3.03
0.7 of the way from Γ to Z: -3.88 -3.84 -3.77 -3.67 -3.61 -3.54 -3.45 -3.39 1.32 1.78 2.25 2.35 2.51 2.77 2.91 3.03
0.8 of the way from Γ to Z: -3.88 -3.83 -3.77 -3.67 -3.61 -3.53 -3.46 -3.39 1.36 1.79 2.27 2.34 2.50 2.78 2.89 3.01
0.9 of the way from Γ to Z: -3.88 -3.83 -3.77 -3.67 -3.62 -3.52 -3.47 -3.39 1.39 1.80 2.28 2.34 2.49 2.79 2.87 3.00
0.1 of the way from R_2 to Γ: -4.06 -3.99 -3.91 -3.85 -3.81 -3.62 -3.57 -3.52 1.82 2.01 2.20 2.52 2.53 2.62 2.87 2.90
0.2 of the way from R_2 to Γ: -4.05 -4.00 -3.94 -3.84 -3.78 -3.65 -3.56 -3.50 1.79 1.97 2.19 2.52 2.55 2.63 2.87 2.92
0.3 of the way from R_2 to Γ: -4.04 -4.02 -3.95 -3.82 -3.74 -3.65 -3.54 -3.48 1.73 1.93 2.18 2.52 2.57 2.65 2.87 2.95
0.4 of the way from R_2 to Γ: -4.02 -4.00 -3.94 -3.81 -3.71 -3.65 -3.51 -3.46 1.64 1.90 2.17 2.48 2.58 2.68 2.87 2.97
0.5 of the way from R_2 to Γ: -3.98 -3.97 -3.92 -3.81 -3.69 -3.62 -3.48 -3.44 1.54 1.86 2.17 2.42 2.58 2.73 2.87 2.98
0.6 of the way from R_2 to Γ: -3.95 -3.92 -3.88 -3.79 -3.67 -3.60 -3.46 -3.42 1.42 1.82 2.19 2.37 2.56 2.78 2.87 2.99
0.7 of the way from R_2 to Γ: -3.92 -3.88 -3.82 -3.77 -3.64 -3.56 -3.44 -3.40 1.28 1.77 2.20 2.36 2.53 2.82 2.87 3.02
0.8 of the way from R_2 to Γ: -3.89 -3.85 -3.79 -3.71 -3.61 -3.54 -3.43 -3.38 1.17 1.73 2.21 2.37 2.50 2.81 2.88 3.01
0.9 of the way from R_2 to Γ: -3.87 -3.83 -3.79 -3.66 -3.58 -3.51 -3.42 -3.36 1.08 1.71 2.21 2.39 2.49 2.80 2.88 3.01
0.1 of the way from Γ to T_2: -3.86 -3.82 -3.79 -3.65 -3.58 -3.50 -3.43 -3.36 1.07 1.70 2.21 2.40 2.50 2.79 2.88 3.01
0.2 of the way from Γ to T_2: -3.88 -3.83 -3.79 -3.67 -3.60 -3.51 -3.45 -3.37 1.12 1.73 2.21 2.39 2.50 2.79 2.89 2.99
0.3 of the way from Γ to T_2: -3.90 -3.84 -3.80 -3.70 -3.62 -3.52 -3.47 -3.38 1.20 1.76 2.20 2.38 2.52 2.79 2.89 2.96
0.4 of the way from Γ to T_2: -3.90 -3.86 -3.82 -3.74 -3.63 -3.54 -3.50 -3.40 1.30 1.79 2.19 2.38 2.55 2.80 2.87 2.96
0.5 of the way from Γ to T_2: -3.90 -3.89 -3.84 -3.75 -3.64 -3.56 -3.53 -3.42 1.41 1.82 2.19 2.39 2.58 2.81 2.85 2.96
0.6 of the way from Γ to T_2: -3.92 -3.90 -3.85 -3.76 -3.66 -3.58 -3.55 -3.44 1.52 1.85 2.20 2.39 2.62 2.81 2.82 2.96
0.7 of the way from Γ to T_2: -3.94 -3.91 -3.86 -3.77 -3.68 -3.59 -3.57 -3.46 1.62 1.86 2.22 2.40 2.65 2.80 2.83 2.97
0.8 of the way from Γ to T_2: -3.95 -3.92 -3.85 -3.78 -3.70 -3.61 -3.58 -3.48 1.70 1.86 2.25 2.39 2.68 2.78 2.84 2.97
0.9 of the way from Γ to T_2: -3.95 -3.93 -3.85 -3.78 -3.71 -3.62 -3.57 -3.50 1.75 1.85 2.27 2.39 2.69 2.77 2.85 2.98
0.1 of the way from U_2 to Γ: -3.94 -3.90 -3.84 -3.81 -3.69 -3.66 -3.54 -3.42 1.62 1.90 2.17 2.39 2.59 2.69 2.92 2.95
0.2 of the way from U_2 to Γ: -3.93 -3.89 -3.85 -3.80 -3.69 -3.65 -3.54 -3.41 1.58 1.90 2.17 2.40 2.56 2.69 2.91 2.96
0.3 of the way from U_2 to Γ: -3.91 -3.89 -3.85 -3.79 -3.69 -3.62 -3.52 -3.41 1.52 1.90 2.18 2.42 2.52 2.70 2.90 2.97
0.4 of the way from U_2 to Γ: -3.89 -3.89 -3.85 -3.76 -3.68 -3.60 -3.51 -3.40 1.45 1.88 2.19 2.43 2.47 2.73 2.90 2.99
0.5 of the way from U_2 to Γ: -3.89 -3.87 -3.82 -3.75 -3.66 -3.58 -3.50 -3.40 1.37 1.84 2.19 2.40 2.47 2.76 2.90 3.02
0.6 of the way from U_2 to Γ: -3.89 -3.85 -3.77 -3.73 -3.63 -3.56 -3.48 -3.40 1.28 1.80 2.21 2.38 2.48 2.78 2.90 3.04
0.7 of the way from U_2 to Γ: -3.88 -3.84 -3.76 -3.70 -3.61 -3.53 -3.45 -3.39 1.19 1.76 2.22 2.37 2.49 2.79 2.89 3.06
0.8 of the way from U_2 to Γ: -3.87 -3.83 -3.77 -3.67 -3.59 -3.52 -3.43 -3.38 1.12 1.72 2.22 2.38 2.49 2.80 2.88 3.05
0.9 of the way from U_2 to Γ: -3.86 -3.82 -3.79 -3.65 -3.58 -3.50 -3.42 -3.36 1.07 1.70 2.22 2.39 2.49 2.80 2.88 3.03
0.1 of the way from Γ to V_2: -3.87 -3.82 -3.79 -3.65 -3.58 -3.51 -3.44 -3.36 1.08 1.71 2.22 2.40 2.49 2.80 2.89 3.02
0.2 of the way from Γ to V_2: -3.89 -3.84 -3.79 -3.66 -3.61 -3.53 -3.48 -3.37 1.15 1.75 2.21 2.41 2.49 2.79 2.91 3.00
0.3 of the way from Γ to V_2: -3.91 -3.87 -3.80 -3.69 -3.65 -3.57 -3.52 -3.38 1.25 1.81 2.20 2.42 2.51 2.77 2.93 2.96
0.4 of the way from Γ to V_2: -3.95 -3.90 -3.81 -3.72 -3.69 -3.61 -3.55 -3.39 1.37 1.88 2.18 2.42 2.57 2.73 2.90 3.00
0.5 of the way from Γ to V_2: -3.98 -3.91 -3.83 -3.75 -3.73 -3.63 -3.58 -3.40 1.50 1.95 2.18 2.40 2.60 2.69 2.86 3.03
0.6 of the way from Γ to V_2: -3.99 -3.93 -3.86 -3.78 -3.75 -3.65 -3.61 -3.41 1.61 2.01 2.19 2.39 2.59 2.67 2.84 3.02
0.7 of the way from Γ to V_2: -4.00 -3.95 -3.87 -3.81 -3.75 -3.67 -3.62 -3.43 1.71 2.05 2.20 2.39 2.57 2.65 2.80 3.02
0.8 of the way from Γ to V_2: -4.00 -3.96 -3.89 -3.83 -3.75 -3.70 -3.62 -3.44 1.78 2.08 2.23 2.39 2.54 2.65 2.76 3.00
0.9 of the way from Γ to V_2: -4.01 -3.96 -3.90 -3.83 -3.76 -3.73 -3.62 -3.45 1.82 2.10 2.26 2.39 2.53 2.66 2.73 2.97
The density of states per eV and atom, smeared by 0.1 eV, against the energy in eV from the valence top. An orbital's share counts only what lies in the atoms' spheres. Energies with no states are left out. Columns: total, Zn s, Br p, Br d, Ba d, Eu d, Eu f, up, down.
-7.6: 0.05 0.01 0.02 0.00 0.00 0.00 0.00 0.03 0.02
-7.4: 0.56 0.10 0.20 0.00 0.00 0.00 0.00 0.29 0.27
-7.2: 0.48 0.09 0.18 0.00 0.00 0.00 0.00 0.23 0.25
-7.0: 0.03 0.01 0.01 0.00 0.00 0.00 0.00 0.01 0.01
-6.2: 0.14 0.00 0.06 0.00 0.00 0.00 0.00 0.09 0.05
-6.0: 0.71 0.00 0.33 0.00 0.00 0.00 0.00 0.38 0.33
-5.8: 1.01 0.00 0.47 0.00 0.00 0.00 0.00 0.49 0.52
-5.6: 0.82 0.00 0.39 0.00 0.00 0.00 0.00 0.42 0.40
-5.4: 1.02 0.00 0.49 0.00 0.00 0.00 0.00 0.52 0.49
-5.2: 1.38 0.00 0.68 0.00 0.00 0.01 0.00 0.70 0.68
-5.0: 1.57 0.00 0.80 0.00 0.00 0.01 0.00 0.78 0.79
-4.8: 1.58 0.00 0.83 0.00 0.00 0.01 0.00 0.78 0.80
-4.6: 1.62 0.00 0.88 0.00 0.01 0.01 0.00 0.80 0.81
-4.4: 1.74 0.00 0.98 0.00 0.00 0.01 0.00 0.86 0.88
-4.2: 1.91 0.00 1.11 0.00 0.00 0.01 0.00 0.95 0.96
-4.0: 1.90 0.00 1.13 0.00 0.00 0.00 0.00 0.94 0.95
-3.8: 1.65 0.00 1.01 0.00 0.00 0.00 0.00 0.82 0.83
-3.6: 1.19 0.00 0.74 0.00 0.00 0.00 0.00 0.58 0.61
-3.4: 0.61 0.00 0.38 0.00 0.00 0.00 0.00 0.29 0.32
-3.2: 0.04 0.00 0.02 0.00 0.00 0.00 0.00 0.02 0.02
-0.4: 0.01 0.00 0.00 0.00 0.00 0.00 0.01 0.01 0.00
-0.2: 0.97 0.00 0.00 0.00 0.00 0.00 0.93 0.97 0.00
0.0: 2.75 0.00 0.01 0.00 0.00 0.00 2.63 2.75 0.00
0.2: 0.17 0.00 0.00 0.00 0.00 0.00 0.16 0.17 0.00
1.0: 0.02 0.00 0.00 0.00 0.00 0.00 0.00 0.01 0.01
1.2: 0.06 0.01 0.01 0.00 0.00 0.00 0.00 0.04 0.02
1.4: 0.18 0.04 0.02 0.01 0.00 0.01 0.00 0.11 0.07
1.6: 0.27 0.06 0.03 0.01 0.01 0.01 0.00 0.14 0.13
1.8: 0.39 0.07 0.05 0.02 0.01 0.02 0.00 0.23 0.17
2.0: 0.54 0.06 0.05 0.02 0.03 0.05 0.00 0.37 0.17
2.2: 0.73 0.02 0.04 0.02 0.05 0.09 0.00 0.48 0.25
2.4: 0.74 0.02 0.04 0.02 0.06 0.08 0.00 0.44 0.30
2.6: 0.83 0.01 0.04 0.03 0.08 0.08 0.00 0.47 0.37
2.8: 1.00 0.01 0.04 0.03 0.09 0.12 0.00 0.60 0.40
3.0: 1.10 0.01 0.05 0.04 0.11 0.13 0.00 0.57 0.53
3.2: 1.15 0.01 0.05 0.04 0.12 0.12 0.00 0.47 0.68
3.4: 1.04 0.01 0.05 0.04 0.12 0.10 0.00 0.52 0.53
3.6: 1.06 0.01 0.06 0.04 0.12 0.10 0.00 0.51 0.55
3.8: 1.04 0.01 0.07 0.04 0.11 0.10 0.00 0.51 0.53
4.0: 1.01 0.01 0.07 0.04 0.10 0.11 0.00 0.49 0.52
4.2: 0.90 0.01 0.07 0.04 0.08 0.09 0.00 0.44 0.46
4.4: 1.02 0.01 0.09 0.05 0.08 0.09 0.01 0.51 0.52
4.6: 0.97 0.01 0.09 0.05 0.07 0.08 0.01 0.46 0.51
4.8: 0.82 0.01 0.08 0.04 0.05 0.06 0.01 0.35 0.47
5.0: 0.81 0.01 0.07 0.05 0.04 0.06 0.02 0.35 0.46
5.2: 0.81 0.00 0.07 0.05 0.03 0.06 0.03 0.36 0.44
5.4: 0.80 0.00 0.07 0.05 0.03 0.05 0.04 0.34 0.46
5.6: 0.93 0.00 0.07 0.06 0.03 0.04 0.09 0.38 0.56

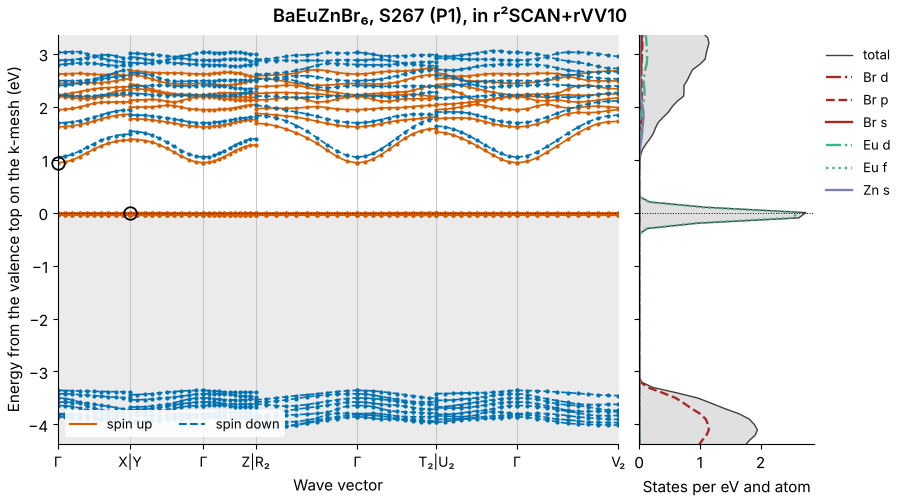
Bands and density of states of S267, in its cell of 18 atoms. The gap is 0.94 eV and indirect. The valence top lies at Y with most weight on Eu f, and the conduction bottom at Γ with most on Zn s. Dots are calculated levels and lines join them in order of energy; only 16 bands round the valence top were kept for each spin, and any others lie in the grey areas. Rings mark the band edges.

S268, an ordered state, has 54 atoms in the cell that was calculated.
Relaxed:
P1; a 7.471, b 7.529, c 31.189, α 88.9, β 86.5, γ 89.2
Ba 0.063 0.242 0.228
Ba 0.594 0.249 0.107
Ba 0.734 0.998 0.560
Ba 0.266 0.007 0.439
Ba 0.407 0.753 0.892
Ba 0.936 0.764 0.771
Eu 0.567 0.741 0.226
Eu 0.094 0.750 0.108
Eu 0.237 0.497 0.559
Eu 0.764 0.507 0.441
Eu 0.907 0.254 0.892
Eu 0.432 0.263 0.774
Zn 0.949 0.829 0.313
Zn 0.718 0.646 0.021
Zn 0.618 0.585 0.645
Zn 0.382 0.420 0.354
Zn 0.285 0.141 0.979
Zn 0.051 0.176 0.687
Br 0.271 0.080 0.055
Br 0.392 0.419 0.277
Br 0.313 0.503 0.166
Br 0.344 0.983 0.168
Br 0.852 0.551 0.287
Br 0.800 0.921 0.051
Br 0.813 0.507 0.168
Br 0.848 0.987 0.166
Br 0.931 0.443 0.053
Br 0.732 0.032 0.282
Br 0.417 0.575 0.048
Br 0.243 0.923 0.287
Br 0.938 0.829 0.390
Br 0.061 0.177 0.610
Br 0.983 0.262 0.498
Br 0.017 0.743 0.501
Br 0.522 0.308 0.619
Br 0.478 0.698 0.380
Br 0.483 0.262 0.501
Br 0.518 0.743 0.498
Br 0.597 0.216 0.385
Br 0.403 0.789 0.614
Br 0.087 0.325 0.379
Br 0.913 0.679 0.620
Br 0.607 0.587 0.722
Br 0.585 0.074 0.950
Br 0.669 0.004 0.832
Br 0.674 0.483 0.833
Br 0.075 0.939 0.949
Br 0.150 0.452 0.713
Br 0.168 0.033 0.832
Br 0.172 0.513 0.832
Br 0.267 0.971 0.717
Br 0.198 0.419 0.947
Br 0.755 0.085 0.713
Br 0.733 0.582 0.945
Ba has 8 Br at 3.23–3.40 Å; Eu has 8 Br at 3.06–3.31 Å; Zn has 4 Br at 2.39–2.44 Å.
By those neighbours, the Ba polyhedra share edges with one another and form chains; the Eu polyhedra share edges with one another and form chains; no two Zn share an anion. All the bonds between cations and anions together form a three-dimensional network.
Volume 32.42 Å³/atom. Energy +4.4 meV/atom above DFT's lowest, where the learned potential had +5.0 above its own lowest of these.
On the final k-mesh, 3×3×1, the largest force is 0.019 eV/Å.
The gap is 0.95 eV, and direct to within 0.005 eV.
The valence top lies at k = (0.333, 0.000, 0.000) in the calculated cell's axes in the up spin, and is 99% Eu f. Its inverse masses along x, y and z are 0.00, 0.03 and 0.00 per electron mass.
The conduction bottom lies at k = (0.000, 0.000, 0.000) in the calculated cell's axes in the up spin, and is 39% Zn s, 28% Br s, 15% Br p, 5% Eu d and 4% Br d. Its inverse masses along x, y and z are 2.34, 2.00 and 2.72 per electron mass.
The net moment's size is 42.00 μB for the 54 atoms, with Eu 6.54 in the atoms' spheres.
The relaxation and the bands in r²SCAN+rVV10 took 6315 s on 60 CPU cores (Intel(R) Xeon(R) Processor), not counting earlier runs of it.

S269, an ordered state, has 18 atoms in the cell that was calculated.
Its relaxation, from the learned potential's structure, with the volume in Å³/atom, the pressure in GPa, the largest force in eV/Å and the energy in meV/atom above the last step's:
32.833 +0.14 0.081 +0.96
33.493 -0.31 0.085 +1.48
33.016 -0.05 0.020 +0.11
33.007 -0.02 0.011 0.00
Relaxed:
P1; a 7.506, b 7.608, c 10.830, α 76.6, β 81.0, γ 89.3
Ba 0.115 0.347 0.768
Ba 0.615 0.848 0.774
Eu 0.501 0.304 0.142
Eu 0.076 0.801 0.145
Zn 0.893 0.322 0.368
Zn 0.266 0.833 0.523
Br 0.771 0.479 0.924
Br 0.892 0.978 0.929
Br 0.465 0.595 0.599
Br 0.345 0.091 0.596
Br 0.200 0.445 0.324
Br 0.824 0.230 0.596
Br 0.831 0.089 0.260
Br 0.963 0.720 0.576
Br 0.371 0.093 0.959
Br 0.719 0.570 0.264
Br 0.343 0.929 0.291
Br 0.276 0.586 0.965
Ba has 8 Br at 3.14–3.46 Å; Eu has 7 Br at 2.93–3.25 Å; Zn has 4 Br at 2.38–2.44 Å.
By those neighbours, the Ba polyhedra share edges with one another and form sheets; the Eu polyhedra share corners and edges with one another and form sheets; no two Zn share an anion. All the bonds between cations and anions together form a three-dimensional network.

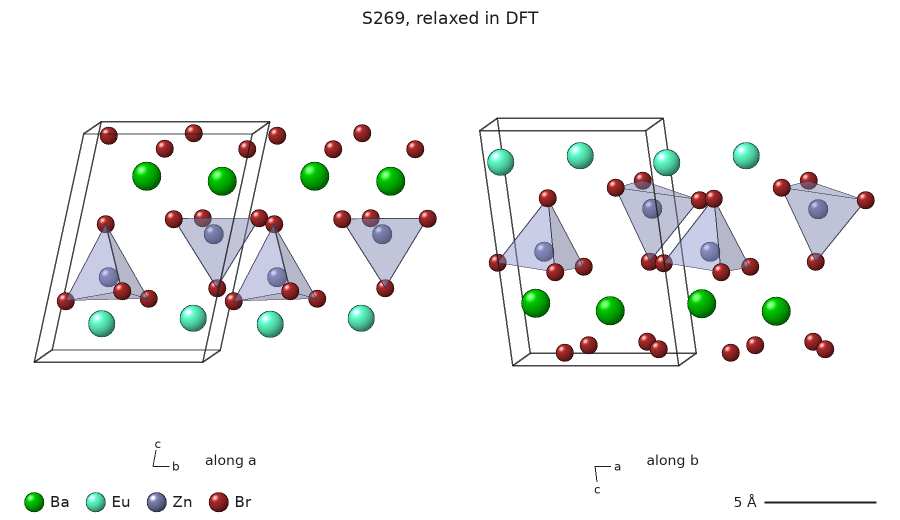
S269, relaxed in DFT, seen along a (left) and along b (right), with its conventional cell outlined. Polyhedra are drawn round Zn, and the bonds of Ba and Eu are left out.

Volume 33.01 Å³/atom. Energy +2.8 meV/atom above DFT's lowest, where the learned potential had +5.2 above its own lowest of these.
On the final k-mesh, 3×3×3, the largest force is 0.011 eV/Å.
The gap is 0.97 eV, and direct to within 0.005 eV.
The valence top lies at Γ in the up spin, and is 99% Eu f. Its inverse masses along x, y and z are 0.02, 0.04 and 0.01 per electron mass.
The conduction bottom lies at Γ in the up spin, and is 40% Zn s, 28% Br s, 19% Br p, 4% Eu d and 4% Br d. Its inverse masses along x, y and z are 2.24, 2.21 and 2.12 per electron mass.
The net moment's size is 14.00 μB for the 18 atoms, with Eu 6.53 in the atoms' spheres.
The relaxation and the bands in r²SCAN+rVV10 took 33.66 CPU core-hours.
The bands nearest the valence top, in eV from it, for the up spin:
Γ: -0.03 -0.03 -0.01 0.00 0.97 1.62 1.93 2.17
X: -0.04 -0.03 -0.02 0.00 1.48 1.73 1.97 2.10
Y: -0.03 -0.03 -0.01 0.00 1.48 1.83 2.10 2.21
Z: -0.03 -0.03 -0.02 0.00 1.25 1.75 2.01 2.16
R_2: -0.03 -0.03 -0.02 0.00 1.72 1.80 1.98 2.13
T_2: -0.03 -0.03 -0.02 0.00 1.51 1.88 2.12 2.15
U_2: -0.04 -0.03 -0.02 0.00 1.66 1.78 1.96 2.15
V_2: -0.03 -0.03 -0.02 -0.01 1.70 1.94 2.00 2.16
0.5 of the way from Γ to X: -0.03 -0.03 -0.01 0.00 1.25 1.68 1.98 2.08
0.5 of the way from Y to Γ: -0.03 -0.03 -0.01 0.00 1.26 1.72 2.04 2.15
0.5 of the way from Γ to Z: -0.03 -0.03 -0.02 0.00 1.12 1.67 1.96 2.16
0.5 of the way from R_2 to Γ: -0.03 -0.03 -0.01 0.00 1.49 1.80 1.96 2.04
0.5 of the way from Γ to T_2: -0.03 -0.03 -0.01 0.00 1.28 1.78 2.05 2.15
0.5 of the way from U_2 to Γ: -0.03 -0.03 -0.02 0.00 1.36 1.74 1.95 2.11
0.5 of the way from Γ to V_2: -0.04 -0.03 -0.02 0.00 1.43 1.81 1.95 2.15
The bands nearest the valence top, in eV from it, for the down spin:
Γ: -3.53 -3.50 -3.47 -3.35 1.08 1.73 2.24 2.41
X: -3.69 -3.64 -3.56 -3.35 1.62 1.86 2.35 2.37
Y: -3.71 -3.61 -3.56 -3.47 1.63 1.90 2.46 2.53
Z: -3.58 -3.49 -3.46 -3.36 1.38 1.83 2.33 2.38
R_2: -3.82 -3.71 -3.63 -3.61 1.94 2.16 2.20 2.41
T_2: -3.73 -3.58 -3.56 -3.52 1.67 1.98 2.35 2.46
U_2: -3.77 -3.65 -3.57 -3.39 1.78 1.97 2.37 2.38
V_2: -3.78 -3.72 -3.65 -3.55 1.90 2.21 2.33 2.40
0.5 of the way from Γ to X: -3.67 -3.56 -3.52 -3.35 1.36 1.80 2.29 2.40
0.5 of the way from Y to Γ: -3.64 -3.55 -3.51 -3.43 1.37 1.83 2.31 2.43
0.5 of the way from Γ to Z: -3.58 -3.50 -3.46 -3.36 1.23 1.76 2.30 2.37
0.5 of the way from R_2 to Γ: -3.70 -3.58 -3.53 -3.47 1.62 1.92 2.26 2.40
0.5 of the way from Γ to T_2: -3.61 -3.53 -3.51 -3.49 1.40 1.88 2.32 2.40
0.5 of the way from U_2 to Γ: -3.66 -3.63 -3.52 -3.37 1.46 1.88 2.28 2.38
0.5 of the way from Γ to V_2: -3.70 -3.66 -3.59 -3.44 1.53 1.97 2.29 2.46
The density of states per eV and atom, smeared by 0.1 eV, against the energy in eV from the valence top. An orbital's share counts only what lies in the atoms' spheres. Energies with no states are left out. Columns: total, Zn s, Br p, Ba d, Eu d, Eu f, up, down.
-7.6: 0.02 0.00 0.01 0.00 0.00 0.00 0.01 0.01
-7.4: 0.45 0.08 0.17 0.00 0.00 0.00 0.23 0.22
-7.2: 0.60 0.11 0.22 0.00 0.00 0.00 0.29 0.31
-7.0: 0.04 0.01 0.02 0.00 0.00 0.00 0.02 0.02
-6.2: 0.06 0.00 0.03 0.00 0.00 0.00 0.05 0.02
-6.0: 0.55 0.00 0.25 0.00 0.00 0.00 0.31 0.24
-5.8: 1.07 0.00 0.50 0.00 0.00 0.00 0.52 0.55
-5.6: 0.86 0.00 0.41 0.00 0.00 0.00 0.43 0.43
-5.4: 1.05 0.00 0.51 0.00 0.00 0.00 0.55 0.50
-5.2: 1.36 0.00 0.67 0.00 0.01 0.00 0.68 0.68
-5.0: 1.49 0.00 0.76 0.00 0.01 0.00 0.74 0.74
-4.8: 1.65 0.00 0.87 0.01 0.01 0.00 0.82 0.83
-4.6: 1.54 0.00 0.83 0.00 0.01 0.00 0.76 0.78
-4.4: 1.71 0.00 0.96 0.00 0.01 0.00 0.86 0.85
-4.2: 1.82 0.00 1.05 0.00 0.01 0.00 0.90 0.92
-4.0: 1.96 0.00 1.17 0.00 0.01 0.00 0.98 0.98
-3.8: 1.92 0.00 1.17 0.00 0.00 0.00 0.94 0.98
-3.6: 1.28 0.00 0.80 0.00 0.00 0.00 0.63 0.65
-3.4: 0.53 0.00 0.33 0.00 0.00 0.00 0.26 0.27
-3.2: 0.04 0.00 0.03 0.00 0.00 0.00 0.02 0.02
-0.4: 0.02 0.00 0.00 0.00 0.00 0.02 0.02 0.00
-0.2: 1.31 0.00 0.00 0.00 0.00 1.26 1.31 0.00
0.0: 2.41 0.00 0.01 0.00 0.00 2.31 2.41 0.00
0.2: 0.13 0.00 0.00 0.00 0.00 0.13 0.13 0.00
1.0: 0.02 0.00 0.00 0.00 0.00 0.00 0.01 0.01
1.2: 0.04 0.01 0.01 0.00 0.00 0.00 0.03 0.01
1.4: 0.15 0.03 0.02 0.00 0.01 0.00 0.10 0.05
1.6: 0.28 0.05 0.03 0.01 0.02 0.00 0.16 0.11
1.8: 0.40 0.07 0.04 0.01 0.03 0.00 0.23 0.17
2.0: 0.53 0.07 0.05 0.02 0.06 0.00 0.37 0.16
2.2: 0.54 0.03 0.04 0.03 0.06 0.00 0.35 0.19
2.4: 0.94 0.01 0.05 0.08 0.10 0.00 0.53 0.41
2.6: 0.95 0.01 0.05 0.09 0.10 0.00 0.57 0.39
2.8: 0.94 0.01 0.04 0.09 0.11 0.00 0.51 0.43
3.0: 1.00 0.01 0.04 0.10 0.12 0.00 0.50 0.49
3.2: 1.09 0.01 0.05 0.11 0.13 0.00 0.53 0.56
3.4: 1.11 0.01 0.06 0.12 0.12 0.00 0.58 0.53
3.6: 1.10 0.01 0.06 0.12 0.11 0.00 0.54 0.56
3.8: 1.00 0.01 0.06 0.10 0.10 0.00 0.42 0.58

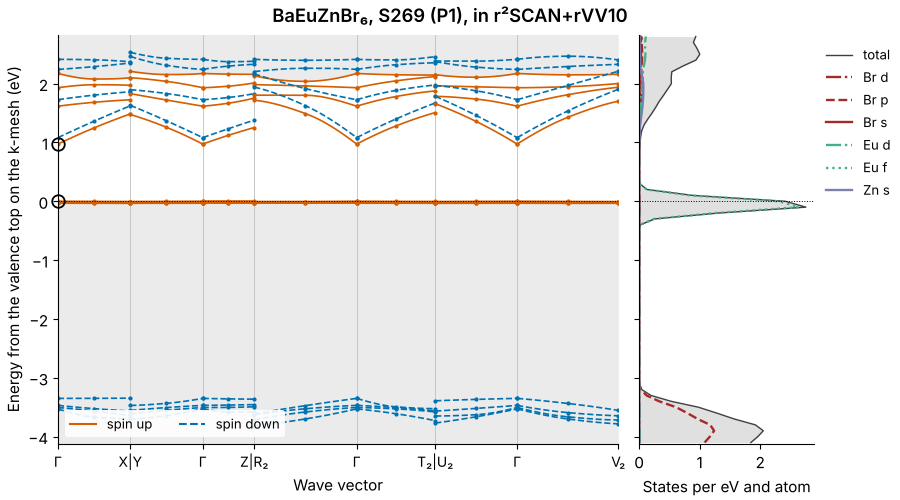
Bands and density of states of S269, in its cell of 18 atoms. The gap is 0.97 eV and direct. The valence top lies at Γ with most weight on Eu f, and the conduction bottom at Γ with most on Zn s. Dots are calculated levels and lines join them in order of energy; only 8 bands round the valence top were kept for each spin, and any others lie in the grey areas. Rings mark the band edges.

S271, an ordered state, has 36 atoms in the cell that was calculated.
Relaxed:
P1; a 7.462, b 7.523, c 20.920, α 89.1, β 85.3, γ 89.6
Ba 0.747 0.011 0.091
Ba 0.869 0.259 0.590
Ba 0.289 0.020 0.906
Ba 0.247 0.512 0.091
Eu 0.910 0.768 0.413
Eu 0.409 0.267 0.412
Eu 0.785 0.520 0.911
Eu 0.367 0.760 0.584
Zn 0.420 0.425 0.779
Zn 0.034 0.178 0.288
Zn 0.941 0.855 0.717
Zn 0.623 0.600 0.223
Br 0.742 0.072 0.328
Br 0.178 0.055 0.675
Br 0.124 0.344 0.822
Br 0.918 0.699 0.184
Br 0.657 0.524 0.500
Br 0.002 0.271 0.997
Br 0.239 0.967 0.332
Br 0.496 0.702 0.825
Br 0.537 0.316 0.184
Br 0.665 0.936 0.672
Br 0.166 0.513 0.496
Br 0.024 0.761 0.998
Br 0.120 0.002 0.500
Br 0.534 0.761 0.997
Br 0.511 0.269 0.998
Br 0.613 0.014 0.498
Br 0.038 0.580 0.668
Br 0.061 0.177 0.172
Br 0.959 0.840 0.831
Br 0.603 0.590 0.338
Br 0.122 0.461 0.326
Br 0.636 0.223 0.823
Br 0.501 0.437 0.665
Br 0.419 0.813 0.179
Ba has 8 Br at 3.21–3.42 Å; Eu has 8 Br at 3.06–3.38 Å; Zn has 4 Br at 2.40–2.44 Å.
By those neighbours, the Ba polyhedra share edges with one another and form isolated groups and sheets; the Eu polyhedra share edges with one another and form isolated groups and sheets; no two Zn share an anion. All the bonds between cations and anions together form a three-dimensional network.
Volume 32.51 Å³/atom. Energy +6.0 meV/atom above DFT's lowest, where the learned potential had +5.5 above its own lowest of these.
On the final k-mesh, 3×3×1, the largest force is 0.025 eV/Å.
The gap is 1.00 eV, and direct to within 0.005 eV.
The valence top lies at k = (0.333, 0.000, 0.000) in the calculated cell's axes in the up spin, and is 99% Eu f. Its inverse masses along x, y and z are 0.00, 0.03 and 0.00 per electron mass.
The conduction bottom lies at k = (0.000, 0.000, 0.000) in the calculated cell's axes in the up spin, and is 40% Zn s, 29% Br s, 16% Br p and 4% Br d. Its inverse masses along x, y and z are 2.29, 2.17 and 2.70 per electron mass.
The net moment's size is 28.00 μB for the 36 atoms, with Eu 6.53 in the atoms' spheres.
The relaxation and the bands in r²SCAN+rVV10 took 4813 s on 60 CPU cores (Intel(R) Xeon(R) Processor).

S272, an ordered state, has 36 atoms in the cell that was calculated.
Relaxed:
P1; a 7.444, b 7.544, c 21.243, α 80.6, β 84.5, γ 89.7
Ba 0.211 0.545 0.162
Ba 0.841 0.047 0.662
Ba 0.790 0.463 0.847
Ba 0.341 0.548 0.662
Eu 0.160 0.961 0.341
Eu 0.661 0.461 0.340
Eu 0.712 0.042 0.168
Eu 0.295 0.965 0.841
Zn 0.143 0.205 0.036
Zn 0.218 0.309 0.465
Zn 0.783 0.703 0.531
Zn 0.656 0.803 0.974
Br 0.941 0.225 0.255
Br 0.453 0.273 0.251
Br 0.924 0.733 0.254
Br 0.433 0.780 0.255
Br 0.042 0.906 0.083
Br 0.335 0.607 0.425
Br 0.579 0.761 0.088
Br 0.820 0.750 0.416
Br 0.419 0.261 0.079
Br 0.941 0.228 0.427
Br 0.905 0.385 0.080
Br 0.440 0.115 0.420
Br 0.571 0.759 0.756
Br 0.079 0.759 0.756
Br 0.551 0.251 0.754
Br 0.059 0.250 0.756
Br 0.679 0.401 0.570
Br 0.120 0.246 0.922
Br 0.194 0.256 0.580
Br 0.582 0.102 0.926
Br 0.060 0.783 0.569
Br 0.440 0.625 0.931
Br 0.558 0.894 0.574
Br 0.955 0.743 0.930
Ba has 8 Br at 3.22–3.40 Å; Eu has 8 Br at 3.05–3.43 Å; Zn has 4 Br at 2.40–2.44 Å.
By those neighbours, the Ba polyhedra share edges with one another and form isolated groups and sheets; the Eu polyhedra share edges with one another and form isolated groups and sheets; no two Zn share an anion. All the bonds between cations and anions together form a three-dimensional network.
Volume 32.54 Å³/atom. Energy +6.0 meV/atom above DFT's lowest, where the learned potential had +5.5 above its own lowest of these.
On the final k-mesh, 3×3×1, the largest force is 0.031 eV/Å.
The gap is 1.04 eV, and direct.
The valence top lies at k = (0.000, 0.000, 0.000) in the calculated cell's axes in the up spin, and is 99% Eu f. Its inverse masses along x, y and z are 0.00, 0.01 and 0.00 per electron mass.
The conduction bottom lies at k = (0.000, 0.000, 0.000) in the calculated cell's axes in the up spin, and is 40% Zn s, 30% Br s, 17% Br p and 4% Br d. Its inverse masses along x, y and z are 2.42, 2.15 and 2.65 per electron mass.
The net moment's size is 28.00 μB for the 36 atoms, with Eu 6.54 in the atoms' spheres.
The relaxation and the bands in r²SCAN+rVV10 took 6773 s on 60 CPU cores (Intel(R) Xeon(R) Processor).

S279, an ordered state of polymorph S269, has 18 atoms in the cell that was calculated.
Relaxed:
P1; a 7.552, b 7.565, c 10.562, α 79.5, β 84.5, γ 89.4
Ba 0.594 0.269 0.319
Ba 0.098 0.753 0.322
Eu 0.468 0.637 0.696
Eu 0.957 0.203 0.695
Zn 0.722 0.744 0.052
Zn 0.328 0.192 0.929
Br 0.776 0.517 0.520
Br 0.277 0.407 0.514
Br 0.899 0.041 0.471
Br 0.402 0.905 0.470
Br 0.813 0.998 0.134
Br 0.244 0.953 0.824
Br 0.284 0.132 0.158
Br 0.759 0.820 0.817
Br 0.427 0.623 0.123
Br 0.628 0.312 0.865
Br 0.916 0.506 0.145
Br 0.139 0.446 0.849
Ba has 8 Br at 3.20–3.45 Å; Eu has 7 Br at 2.91–3.33 Å; Zn has 4 Br at 2.37–2.45 Å.
By those neighbours, the Ba polyhedra share edges with one another and form sheets; the Eu polyhedra share corners and edges with one another and form sheets; no two Zn share an anion. All the bonds between cations and anions together form a three-dimensional network.
Volume 32.80 Å³/atom. Energy +3.5 meV/atom above DFT's lowest, where the learned potential had +6.3 above its own lowest of these.
On the final k-mesh, 3×3×3, the largest force is 0.007 eV/Å.
The gap is 0.95 eV, and the smallest direct one 0.96 eV.
The valence top lies at X in the up spin, and is 99% Eu f. Its inverse masses along x, y and z are 0.01, 0.03 and 0.01 per electron mass.
The conduction bottom lies at Γ in the up spin, and is 40% Zn s, 28% Br s, 19% Br p and 3% Br d. Its inverse masses along x, y and z are 2.26, 2.21 and 2.21 per electron mass.
The net moment's size is 14.00 μB for the 18 atoms, with Eu 6.53 in the atoms' spheres.
The relaxation and the bands in r²SCAN+rVV10 took 34.4 CPU core-hours.

S286, an ordered state, has 18 atoms in the cell that was calculated.
Relaxed:
P21; a 7.602, b 7.394, c 10.555, α 90.0, β 99.4, γ 90.0
Ba 2a 0.541 0.209 0.184
Eu 2a 0.961 0.206 0.827
Zn 2a 0.799 0.807 0.562
Br 2a 0.745 0.458 0.997
Br 2a 0.620 0.034 0.650
Br 2a 0.758 0.860 0.334
Br 2a 0.227 0.458 0.998
Br 2a 0.096 0.895 0.658
Br 2a 0.262 0.018 0.353
Ba has 8 Br at 3.24–3.38 Å; Eu has 8 Br at 3.10–3.28 Å; Zn has 4 Br at 2.40–2.44 Å.
By those neighbours, the Ba polyhedra share edges with one another and form chains; the Eu polyhedra share edges with one another and form chains; no two Zn share an anion. All the bonds between cations and anions together form a three-dimensional network.
Volume 32.52 Å³/atom. Energy +8.7 meV/atom above DFT's lowest, where the learned potential had +9.3 above its own lowest of these.
On the final k-mesh, 3×3×3, the largest force is 0.008 eV/Å.
The gap is 0.97 eV, and the smallest direct one 0.97 eV.
The valence top lies at B in the up spin, and is 98% Eu f. Its inverse masses along x, y and z are 0.01, 0.04 and 0.04 per electron mass.
The conduction bottom lies at Γ in the up spin, and is 40% Zn s, 28% Br s, 15% Br p, 5% Eu d and 4% Br d. Its inverse masses along x, y and z are 1.94, 2.52 and 2.85 per electron mass.
The net moment's size is 14.00 μB for the 18 atoms, with Eu 6.54 in the atoms' spheres.
The relaxation and the bands in r²SCAN+rVV10 took 22.19 CPU core-hours.

S322, an ordered state of polymorph S299, has 18 atoms in the cell that was calculated.
Relaxed:
P21212; a 6.943, b 7.327, c 11.925, α 90.0, β 90.0, γ 90.0
Ba 2a 0.000 0.000 0.835
Eu 2b 0.000 0.500 0.538
Zn 2a 0.000 0.000 0.180
Br 4c 0.183 0.799 0.060
Br 4c 0.720 0.325 0.383
Br 4c 0.273 0.681 0.714
Ba has 8 Br at 3.28–3.35 Å; Eu has 6 Br at 2.97–3.13 Å; Zn has 4 Br at 2.41–2.42 Å.
By those neighbours, the Ba polyhedra share corners with one another and form sheets; the Eu polyhedra share corners with one another and form sheets; no two Zn share an anion. All the bonds between cations and anions together form a three-dimensional network.
Volume 33.70 Å³/atom. Energy +7.7 meV/atom above DFT's lowest, where the learned potential had +11.3 above its own lowest of these.
On the final k-mesh, 4×3×2, the largest force is 0.016 eV/Å.
The gap is 1.03 eV, and direct.
The valence top lies at Γ in the up spin, and is 99% Eu f. Its inverse masses along x, y and z are -0.01, 0.01 and 0.04 per electron mass.
The conduction bottom lies at Γ in the up spin, and is 35% Zn s, 35% Br s, 18% Br p and 3% Eu f. Its inverse masses along x, y and z are 2.80, 2.35 and 2.33 per electron mass.
The net moment's size is 14.00 μB for the 18 atoms, with Eu 6.52 in the atoms' spheres.
The relaxation and the bands in r²SCAN+rVV10 took 20.83 CPU core-hours.

S326, an ordered state, has 18 atoms in the cell that was calculated.
Its relaxation, from the learned potential's structure, with the volume in Å³/atom, the pressure in GPa, the largest force in eV/Å and the energy in meV/atom above the last step's:
29.784 +0.33 0.113 +0.64
30.383 -0.16 0.110 +0.86
30.014 +0.01 0.013 0.00
Relaxed:
Pc; a 6.844, b 8.095, c 11.777, α 90.0, β 124.1, γ 90.0
Ba 2a 0.276 0.355 0.749
Eu 2a 0.694 0.866 0.758
Zn 2a 0.985 0.237 0.007
Br 2a 0.360 0.401 0.058
Br 2a 0.101 0.727 0.748
Br 2a 0.814 0.767 0.255
Br 2a 0.201 0.956 0.052
Br 2a 0.612 0.935 0.456
Br 2a 0.770 0.428 0.449
Ba has 9 Br at 3.24–3.78 Å; Eu has 8 Br at 3.07–3.33 Å; Zn has 6 Br at 2.50–2.97 Å.
By those neighbours, the Ba polyhedra share corners with one another and form sheets; the Eu polyhedra share corners with one another and form sheets; no two Zn share an anion. All the bonds between cations and anions together form a three-dimensional network.

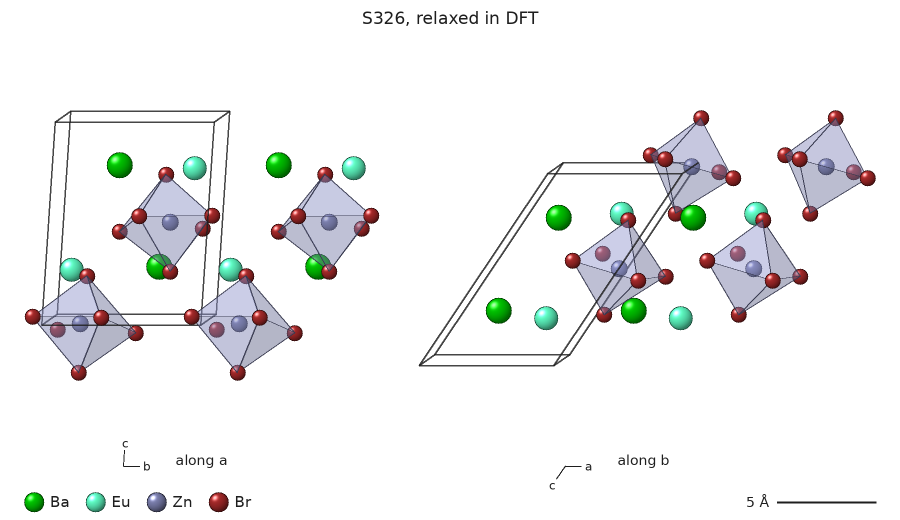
S326, relaxed in DFT, seen along a (left) and along b (right), with its conventional cell outlined. Polyhedra are drawn round Zn, and the bonds of Ba and Eu are left out.

Volume 30.01 Å³/atom. Energy +0.1 meV/atom above DFT's lowest, where the learned potential had +11.4 above its own lowest of these.
On the final k-mesh, 4×3×3, the largest force is 0.012 eV/Å.
The gap is 0.81 eV, and direct to within 0.005 eV.
The valence top lies at Z in the up spin, and is 99% Eu f. Its inverse masses along x, y and z are 0.03, 0.01 and 0.04 per electron mass.
The conduction bottom lies at Γ in the up spin, and is 50% Zn s, 23% Br p, 18% Br s and 3% Br d. Its inverse masses along x, y and z are 1.74, 2.04 and 1.79 per electron mass.
The net moment's size is 14.00 μB for the 18 atoms, with Eu 6.52 in the atoms' spheres.
The relaxation and the bands in r²SCAN+rVV10 took 18.33 CPU core-hours.
The bands nearest the valence top, in eV from it, for the up spin:
Γ: -0.01 -0.01 -0.01 0.00 0.81 1.36 2.27 2.34
Z: -0.02 -0.01 -0.01 0.00 1.24 1.35 2.22 2.38
D: -0.01 -0.01 0.00 0.00 1.42 1.42 2.27 2.27
B: -0.01 -0.01 0.00 0.00 1.15 1.15 2.26 2.26
A: -0.01 -0.01 -0.01 -0.01 1.16 1.16 2.12 2.12
E: -0.01 -0.01 0.00 0.00 1.28 1.28 2.18 2.18
C_2: -0.02 -0.01 -0.01 0.00 1.31 1.35 2.20 2.21
Y_2: -0.01 -0.01 0.00 0.00 1.15 1.28 2.04 2.06
0.5 of the way from Γ to Z: -0.01 -0.01 -0.01 0.00 1.04 1.38 2.22 2.38
0.5 of the way from Z to D: -0.02 -0.01 -0.01 0.00 1.31 1.40 2.22 2.38
0.5 of the way from D to B: -0.01 -0.01 0.00 0.00 1.29 1.29 2.25 2.25
0.5 of the way from B to Γ: -0.01 -0.01 0.00 0.00 0.96 1.30 2.17 2.35
0.5 of the way from Γ to A: -0.01 -0.01 -0.01 0.00 1.05 1.23 2.11 2.32
0.5 of the way from A to E: -0.01 -0.01 -0.01 -0.01 1.22 1.22 2.12 2.12
0.5 of the way from E to Z: -0.02 -0.01 -0.01 0.00 1.21 1.33 2.11 2.21
0.5 of the way from Z to C_2: -0.02 -0.01 -0.01 0.00 1.24 1.35 2.16 2.25
0.5 of the way from C_2 to Y_2: -0.01 -0.01 -0.01 0.00 1.24 1.31 2.03 2.23
0.5 of the way from Y_2 to Γ: -0.01 -0.01 0.00 0.00 1.06 1.29 2.11 2.29
The bands nearest the valence top, in eV from it, for the down spin:
Γ: -3.44 -3.36 -3.25 -3.22 0.85 1.46 2.54 2.65
Z: -3.48 -3.44 -3.32 -3.25 1.26 1.40 2.60 2.68
D: -3.44 -3.44 -3.30 -3.30 1.45 1.45 2.65 2.65
B: -3.41 -3.41 -3.37 -3.37 1.21 1.21 2.60 2.60
A: -3.62 -3.62 -3.37 -3.37 1.22 1.22 2.42 2.42
E: -3.58 -3.58 -3.29 -3.29 1.31 1.31 2.50 2.50
C_2: -3.62 -3.57 -3.44 -3.42 1.33 1.41 2.51 2.55
Y_2: -3.61 -3.56 -3.48 -3.35 1.20 1.34 2.33 2.45
0.5 of the way from Γ to Z: -3.49 -3.40 -3.29 -3.23 1.06 1.45 2.60 2.67
0.5 of the way from Z to D: -3.47 -3.43 -3.32 -3.30 1.34 1.43 2.63 2.64
0.5 of the way from D to B: -3.43 -3.43 -3.33 -3.33 1.33 1.33 2.59 2.59
0.5 of the way from B to Γ: -3.43 -3.43 -3.30 -3.27 0.99 1.38 2.45 2.67
0.5 of the way from Γ to A: -3.54 -3.53 -3.30 -3.29 1.08 1.32 2.44 2.54
0.5 of the way from A to E: -3.61 -3.61 -3.32 -3.32 1.27 1.27 2.44 2.44
0.5 of the way from E to Z: -3.52 -3.48 -3.31 -3.30 1.25 1.36 2.45 2.53
0.5 of the way from Z to C_2: -3.53 -3.49 -3.42 -3.37 1.28 1.39 2.49 2.57
0.5 of the way from C_2 to Y_2: -3.60 -3.55 -3.48 -3.38 1.28 1.37 2.35 2.53
0.5 of the way from Y_2 to Γ: -3.54 -3.50 -3.34 -3.31 1.09 1.36 2.44 2.55
The density of states per eV and atom, smeared by 0.1 eV, against the energy in eV from the valence top. An orbital's share counts only what lies in the atoms' spheres. Energies with no states are left out. Columns: total, Zn s, Br p, Ba d, Eu d, Eu f, up, down.
-7.6: 0.01 0.00 0.00 0.00 0.00 0.00 0.01 0.00
-7.4: 0.27 0.04 0.09 0.00 0.00 0.00 0.14 0.13
-7.2: 0.70 0.12 0.24 0.00 0.00 0.00 0.35 0.35
-7.0: 0.14 0.02 0.05 0.00 0.00 0.00 0.06 0.07
-6.4: 0.01 0.00 0.01 0.00 0.00 0.00 0.01 0.00
-6.2: 0.34 0.00 0.15 0.00 0.00 0.00 0.21 0.13
-6.0: 0.93 0.00 0.42 0.00 0.00 0.00 0.46 0.46
-5.8: 1.16 0.00 0.54 0.00 0.00 0.00 0.59 0.58
-5.6: 1.19 0.00 0.57 0.00 0.00 0.00 0.60 0.60
-5.4: 0.93 0.00 0.45 0.00 0.00 0.00 0.45 0.48
-5.2: 1.05 0.00 0.52 0.00 0.00 0.00 0.54 0.51
-5.0: 1.04 0.00 0.53 0.00 0.00 0.00 0.51 0.52
-4.8: 1.15 0.00 0.61 0.00 0.01 0.00 0.58 0.58
-4.6: 1.38 0.00 0.76 0.00 0.01 0.00 0.69 0.69
-4.4: 1.49 0.00 0.84 0.01 0.01 0.00 0.75 0.74
-4.2: 1.78 0.00 1.03 0.01 0.01 0.00 0.88 0.90
-4.0: 1.73 0.00 1.03 0.00 0.01 0.00 0.86 0.87
-3.8: 1.54 0.00 0.94 0.00 0.00 0.00 0.76 0.78
-3.6: 1.53 0.00 0.95 0.00 0.00 0.00 0.75 0.77
-3.4: 1.24 0.00 0.78 0.00 0.00 0.00 0.61 0.63
-3.2: 0.39 0.00 0.25 0.00 0.00 0.00 0.19 0.20
-3.0: 0.01 0.00 0.00 0.00 0.00 0.00 0.00 0.00
-0.2: 0.76 0.00 0.00 0.00 0.00 0.72 0.76 0.00
0.0: 2.93 0.00 0.01 0.00 0.00 2.80 2.93 0.00
0.2: 0.23 0.00 0.00 0.00 0.00 0.22 0.23 0.00
0.8: 0.01 0.00 0.00 0.00 0.00 0.00 0.01 0.01
1.0: 0.10 0.03 0.02 0.00 0.00 0.00 0.06 0.04
1.2: 0.51 0.16 0.10 0.00 0.01 0.00 0.29 0.23
1.4: 0.45 0.15 0.09 0.00 0.01 0.00 0.19 0.26
1.6: 0.03 0.01 0.01 0.00 0.00 0.00 0.01 0.02
2.0: 0.11 0.00 0.00 0.00 0.02 0.00 0.11 0.00
2.2: 0.37 0.00 0.01 0.02 0.07 0.00 0.35 0.01
2.4: 0.66 0.00 0.02 0.06 0.09 0.00 0.43 0.23
2.6: 0.96 0.01 0.03 0.10 0.11 0.00 0.57 0.39
2.8: 1.09 0.01 0.04 0.12 0.12 0.00 0.59 0.50
3.0: 0.95 0.01 0.04 0.11 0.10 0.00 0.51 0.44
3.2: 1.06 0.01 0.05 0.12 0.11 0.00 0.49 0.56
3.4: 1.06 0.00 0.05 0.12 0.11 0.00 0.51 0.55
3.6: 1.09 0.00 0.06 0.11 0.14 0.00 0.55 0.54
3.8: 1.11 0.00 0.08 0.12 0.15 0.00 0.60 0.52
4.0: 1.08 0.00 0.09 0.12 0.14 0.00 0.56 0.52

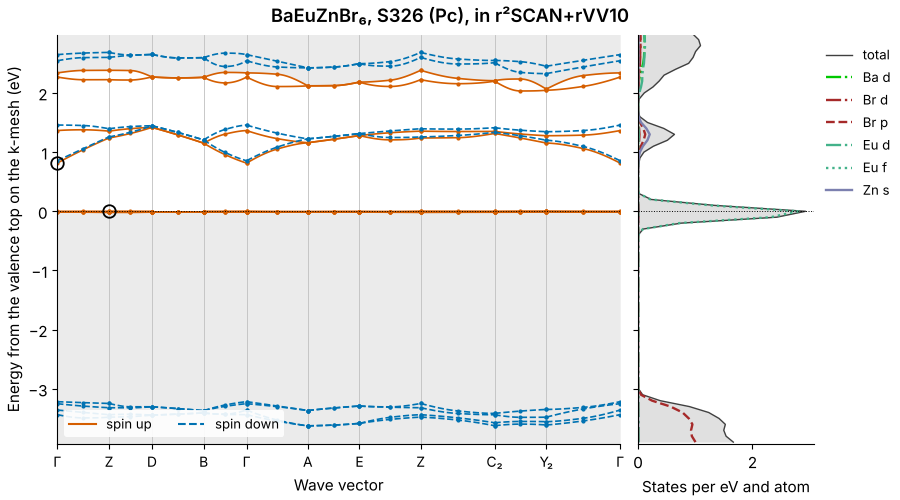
Bands and density of states of S326, in its cell of 18 atoms. The gap is 0.81 eV and direct to within 0.005 eV. The valence top lies at Z with most weight on Eu f, and the conduction bottom at Γ with most on Zn s. Dots are calculated levels and lines join them in order of energy; only 8 bands round the valence top were kept for each spin, and any others lie in the grey areas. Rings mark the band edges.

S403, an ordered state, has 18 atoms in the cell that was calculated.
Relaxed:
P1; a 7.133, b 9.529, c 10.005, α 107.4, β 103.5, γ 106.2
Ba 0.910 0.666 0.650
Ba 0.594 0.544 0.076
Eu 0.083 0.229 0.239
Eu 0.807 0.163 0.647
Zn 0.599 0.922 0.918
Zn 0.111 0.921 0.431
Br 0.923 0.881 0.002
Br 0.774 0.935 0.327
Br 0.049 0.643 0.330
Br 0.164 0.028 0.694
Br 0.378 0.082 0.376
Br 0.649 0.419 0.760
Br 0.558 0.854 0.657
Br 0.627 0.179 0.076
Br 0.068 0.378 0.545
Br 0.322 0.725 0.935
Br 0.101 0.326 0.976
Br 0.506 0.486 0.357
Ba has 8 Br at 3.18–3.79 Å; Eu has 7 Br at 2.96–3.53 Å; Zn has 4 Br at 2.37–2.45 Å.
By those neighbours, the Ba polyhedra share corners and edges with one another and form sheets; the Eu polyhedra share corners and edges with one another and form sheets; no two Zn share an anion. All the bonds between cations and anions together form a three-dimensional network.
Volume 32.46 Å³/atom. Energy +10.6 meV/atom above DFT's lowest, where the learned potential had +18.4 above its own lowest of these.
On the final k-mesh, 4×3×3, the largest force is 0.018 eV/Å.
The gap is 0.96 eV, and the smallest direct one 0.97 eV.
The valence top lies at X in the up spin, and is 99% Eu f. Its inverse masses along x, y and z are 0.04, 0.01 and 0.02 per electron mass.
The conduction bottom lies at Γ in the up spin, and is 38% Zn s, 30% Br s and 20% Br p. Its inverse masses along x, y and z are 2.42, 2.48 and 2.61 per electron mass.
The net moment's size is 14.00 μB for the 18 atoms, with Eu 6.52 in the atoms' spheres.
The relaxation and the bands in r²SCAN+rVV10 took 21.82 CPU core-hours.
